# The electronic structure of KEr3Te3Br18Cl4, state by state (part 2 of 2)

The nominal charges in KEr3Te3Br18Cl4 are K +1, Er +3, Te +4, Br -1 and Cl -1. A search with a learned interatomic potential found its low states, of which a few were chosen to stand for the rest. The states were relaxed in DFT (VASP 6.6.1, r²SCAN+rVV10, PAW, a cutoff of 600 eV, no spin-orbit coupling and no U), keeping their symmetry. They were picked by the potential's energies, as the lowest states of the close polymorphs and of some unlike ones, with samples of the orderings, so some low states are left out. The relaxations used a coarser k-mesh than the final energies and bands. The 4f electrons of Er were held in the core. A structure is given by its space group, its conventional cell in Å and degrees, and one atom of each site, with its Wyckoff position and fractional coordinates. Wave vectors and meshes refer to the primitive cell that was calculated, which isn't always the one printed. An atom's neighbours are those within 1.2 times the distance of its nearest, with each distance scaled by the two atoms' covalent radii, and any within the sum of those radii.

F2-1, one ordering of polymorph F1, has 58 atoms in the cell that was calculated.
Its relaxation, from the learned potential's structure, with the volume in Å³/atom, the pressure in GPa, the largest force in eV/Å and the energy in meV/atom above the last step's:
33.673 +0.02 0.009 +0.02
34.338 -0.17 0.014 +0.41
33.648 +0.03 0.004 0.00
Relaxed:
Cc; a 6.824, b 33.123, c 17.575, α 90.0, β 100.7, γ 90.0
K 4a 0.108 0.117 0.140
Er 4a 0.533 0.295 0.165
Er 4a 0.417 0.072 0.433
Er 4a 0.450 0.381 0.004
Te 4a 0.080 0.250 0.264
Te 4a 0.751 0.016 0.240
Te 4a 0.023 0.403 0.486
Br 4a 0.658 0.436 0.795
Br 4a 0.318 0.302 0.017
Br 4a 0.428 0.321 0.770
Br 4a 0.924 0.485 0.185
Br 4a 0.248 0.328 0.237
Br 4a 0.176 0.129 0.652
Br 4a 0.385 0.486 0.616
Br 4a 0.789 0.252 0.898
Br 4a 0.905 0.399 0.342
Br 4a 0.341 0.359 0.472
Br 4a 0.610 0.097 0.167
Br 4a 0.270 0.214 0.815
Br 4a 0.863 0.337 0.513
Br 4a 0.202 0.055 0.001
Br 4a 0.616 0.004 0.407
Br 4a 0.831 0.257 0.108
Br 4a 0.875 0.282 0.691
Br 4a 0.929 0.048 0.785
Cl 4a 0.754 0.356 0.947
Cl 4a 0.163 0.413 0.064
Cl 4a 0.630 0.450 0.003
Cl 4a 0.192 0.388 0.875
K has 9 Br at 3.19–3.83 Å; Er has 6 Br/Cl at 2.59–2.84 Å; Te has 3 to 6 Br at 2.49–2.96 Å (uncounted ones from 3.05).
By those neighbours, the K polyhedra share corners with one another and form chains; the Er polyhedra share edges with one another and form chains; no two Te share an anion. All the bonds between cations and anions together form sheets.

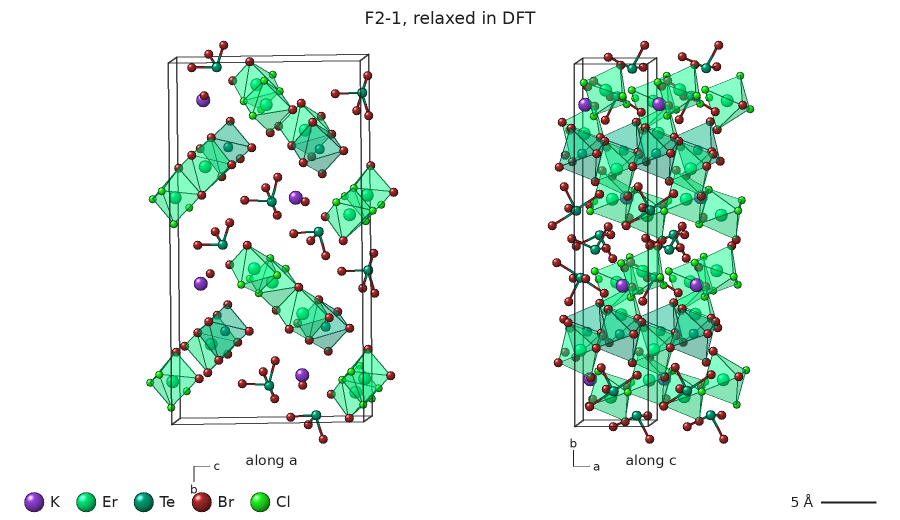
F2-1, relaxed in DFT, seen along a (left) and along c (right), with its conventional cell outlined. Polyhedra are drawn round Er and Te where four to nine neighbours enclose it, and the bonds of K are left out.

Volume 33.65 Å³/atom. Energy 0.0 meV/atom above DFT's lowest, where the learned potential had 0.0 above its own lowest of these.
On the final k-mesh, 4×2×2, the largest force is 0.025 eV/Å.
The gap is 2.27 eV, and the smallest direct one 2.34 eV.
The valence top lies at k = (0.250, 0.500, 0.500) in the calculated cell's axes, and is 93% Br p and 4% Te s. Its inverse masses along x, y and z are 0.78, 0.06 and 0.10 per electron mass.
The conduction bottom lies at k = (0.500, 0.000, 0.000) in the calculated cell's axes, and is 45% Te p, 42% Br p, 4% Br s, 3% Te s and 3% Br d. Its inverse masses along x, y and z are 0.64, 0.01 and 0.57 per electron mass.
The relaxation and the bands in r²SCAN+rVV10 took 88.66 CPU core-hours.
The density of states per eV and atom, smeared by 0.1 eV, against the energy in eV from the valence top. An orbital's share counts only what lies in the atoms' spheres. Energies with no states are left out. Columns: total, Cl p, Br p, Br d, Te p, Er d.
-5.0: 0.03 0.00 0.01 0.00 0.01 0.00
-4.8: 0.47 0.00 0.15 0.00 0.09 0.00
-4.6: 1.01 0.00 0.33 0.01 0.20 0.00
-4.4: 0.59 0.00 0.20 0.00 0.12 0.00
-4.2: 0.40 0.00 0.13 0.00 0.08 0.00
-4.0: 0.53 0.01 0.16 0.00 0.10 0.00
-3.8: 0.32 0.06 0.05 0.00 0.02 0.01
-3.6: 0.42 0.10 0.05 0.00 0.01 0.02
-3.4: 0.38 0.04 0.11 0.00 0.00 0.02
-3.2: 0.71 0.19 0.07 0.00 0.00 0.07
-3.0: 0.64 0.16 0.08 0.00 0.00 0.05
-2.8: 0.73 0.11 0.21 0.00 0.00 0.05
-2.6: 0.98 0.10 0.36 0.00 0.00 0.06
-2.4: 1.04 0.10 0.40 0.00 0.00 0.05
-2.2: 1.28 0.11 0.53 0.00 0.01 0.05
-2.0: 1.40 0.13 0.58 0.00 0.01 0.03
-1.8: 1.46 0.13 0.64 0.00 0.01 0.02
-1.6: 1.40 0.08 0.69 0.00 0.01 0.02
-1.4: 1.56 0.07 0.82 0.00 0.01 0.02
-1.2: 1.45 0.05 0.80 0.00 0.00 0.01
-1.0: 1.51 0.04 0.87 0.00 0.00 0.01
-0.8: 1.44 0.03 0.86 0.00 0.00 0.01
-0.6: 1.19 0.02 0.71 0.00 0.00 0.01
-0.4: 1.03 0.01 0.62 0.00 0.01 0.00
-0.2: 0.55 0.00 0.34 0.00 0.01 0.00
0.0: 0.25 0.00 0.16 0.00 0.00 0.00
0.2: 0.02 0.00 0.01 0.00 0.00 0.00
2.2: 0.11 0.00 0.03 0.00 0.03 0.00
2.4: 0.39 0.00 0.11 0.01 0.11 0.00
2.6: 0.39 0.00 0.12 0.01 0.11 0.00
2.8: 0.60 0.00 0.17 0.01 0.17 0.01
3.0: 0.67 0.00 0.20 0.01 0.19 0.01
3.2: 0.42 0.00 0.13 0.01 0.12 0.01
3.4: 0.16 0.00 0.05 0.00 0.05 0.00
3.6: 0.05 0.00 0.02 0.00 0.01 0.00
3.8: 0.23 0.00 0.07 0.01 0.07 0.00
4.0: 0.23 0.00 0.03 0.01 0.02 0.10
4.2: 0.29 0.01 0.02 0.01 0.00 0.17
4.4: 0.36 0.01 0.02 0.01 0.00 0.22
4.6: 0.49 0.01 0.03 0.01 0.00 0.31
4.8: 0.46 0.01 0.03 0.01 0.00 0.30
5.0: 0.34 0.01 0.01 0.01 0.00 0.22
5.2: 0.37 0.01 0.01 0.00 0.00 0.26
5.4: 0.43 0.01 0.01 0.01 0.00 0.31
5.6: 0.19 0.00 0.00 0.00 0.00 0.13
5.8: 0.03 0.00 0.00 0.00 0.00 0.01
6.0: 0.11 0.00 0.01 0.00 0.00 0.03
6.2: 0.27 0.00 0.02 0.01 0.00 0.10
6.4: 0.24 0.00 0.02 0.01 0.00 0.10
6.6: 0.33 0.00 0.02 0.01 0.00 0.13
6.8: 0.56 0.01 0.03 0.02 0.00 0.23
7.0: 0.72 0.02 0.03 0.02 0.00 0.30
7.2: 0.48 0.01 0.02 0.02 0.00 0.14
7.4: 0.46 0.01 0.02 0.02 0.00 0.05
7.6: 0.69 0.01 0.03 0.04 0.00 0.05
7.8: 0.84 0.01 0.04 0.06 0.00 0.05
8.0: 0.92 0.01 0.05 0.06 0.00 0.05

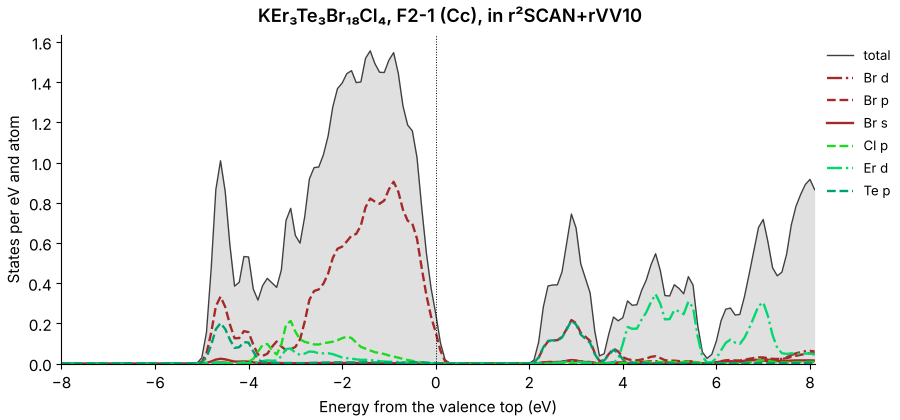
Density of states of F2-1, smeared by 0.1 eV. The gap on the k-mesh is 2.27 eV. The valence top has most weight on Br p, and the conduction bottom on Te p. No bands along a path were calculated for this cell of 58 atoms.

F2-1031, an ordering of polymorph F1, has 58 atoms in the cell that was calculated.
Relaxed:
P1; a 6.866, b 16.985, c 17.539, α 89.0, β 80.2, γ 78.5
K 0.604 0.478 0.138
K 0.323 0.010 0.638
Er 0.855 0.839 0.166
Er 0.938 0.658 0.674
Er 0.646 0.400 0.423
Er 0.294 0.104 0.932
Er 0.819 0.009 0.007
Er 0.060 0.492 0.512
Te 0.364 0.751 0.259
Te 0.350 0.748 0.768
Te 0.238 0.293 0.240
Te 0.763 0.208 0.738
Te 0.860 0.045 0.492
Te 0.171 0.443 0.983
Br 0.161 0.116 0.793
Br 0.764 0.851 0.020
Br 0.428 0.076 0.074
Br 0.395 0.551 0.454
Br 0.836 0.649 0.531
Br 0.119 0.887 0.767
Br 0.003 0.230 0.181
Br 0.459 0.269 0.682
Br 0.272 0.612 0.264
Br 0.621 0.593 0.751
Br 0.742 0.421 0.571
Br 0.008 0.208 0.612
Br 0.499 0.285 0.117
Br 0.456 0.750 0.393
Br 0.918 0.046 0.346
Br 0.449 0.534 0.974
Br 0.198 0.447 0.837
Br 0.091 0.451 0.161
Br 0.773 0.042 0.666
Br 0.924 0.992 0.154
Br 0.034 0.677 0.823
Br 0.728 0.917 0.503
Br 0.914 0.572 0.007
Br 0.882 0.358 0.994
Br 0.487 0.129 0.498
Br 0.933 0.265 0.395
Br 0.456 0.238 0.904
Br 0.244 0.768 0.106
Br 0.675 0.016 0.870
Br 0.942 0.488 0.369
Br 0.678 0.811 0.697
Br 0.976 0.823 0.313
Br 0.838 0.337 0.781
Br 0.440 0.169 0.289
Br 0.754 0.685 0.188
Br 0.314 0.343 0.496
Cl 0.531 0.392 0.293
Cl 0.194 0.961 0.948
Cl 0.922 0.149 0.002
Cl 0.493 0.896 0.234
Cl 0.133 0.511 0.652
Cl 0.422 0.763 0.893
Cl 0.203 0.959 0.488
Cl 0.242 0.720 0.622
K has 8 Br/Cl at 3.07–3.69 Å; Er has 6 Br/Cl at 2.55–2.84 Å; Te has 3 to 6 Br/Cl at 2.35–3.02 Å (uncounted ones from 2.84).
By those neighbours, the K polyhedra share corners with one another and form chains; the Er polyhedra share edges with one another and form chains; no two Te share an anion. All the bonds between cations and anions together form sheets.
Volume 34.06 Å³/atom. Energy +14.0 meV/atom above DFT's lowest, where the learned potential had +13.0 above its own lowest of these.
On the final k-mesh, 4×2×2, the largest force is 0.034 eV/Å.
The gap is 2.32 eV, and the smallest direct one 2.40 eV.
The valence top lies at k = (0.250, 0.000, 0.500) in the calculated cell's axes, and is 92% Br p and 5% Te s. Its inverse masses along x, y and z are 0.74, 0.01 and 0.13 per electron mass.
The conduction bottom lies at k = (0.500, 0.500, 0.500) in the calculated cell's axes, and is 45% Te p, 42% Br p, 4% Br s, 3% Te s and 3% Br d. Its inverse masses along x, y and z are 0.64, 0.05 and 0.50 per electron mass.
The relaxation and the bands in r²SCAN+rVV10 took 106.6 CPU core-hours.

F2-256, an ordering of polymorph F1, has 58 atoms in the cell that was calculated.
Its relaxation, from the learned potential's structure, with the volume in Å³/atom, the pressure in GPa, the largest force in eV/Å and the energy in meV/atom above the last step's:
34.074 +0.01 0.023 +0.05
34.738 -0.19 0.022 +0.47
34.030 +0.02 0.011 0.00
Relaxed:
P1; a 6.873, b 17.029, c 17.517, α 87.9, β 79.3, γ 78.4
K 0.611 0.475 0.144
K 0.337 0.015 0.642
Er 0.823 0.847 0.167
Er 0.918 0.652 0.666
Er 0.655 0.389 0.428
Er 0.303 0.110 0.936
Er 0.812 0.014 0.012
Er 0.069 0.483 0.508
Te 0.327 0.753 0.259
Te 0.329 0.744 0.761
Te 0.251 0.285 0.243
Te 0.780 0.216 0.739
Te 0.877 0.054 0.487
Te 0.187 0.440 0.984
Br 0.176 0.123 0.796
Br 0.210 0.956 0.953
Br 0.408 0.542 0.449
Br 0.842 0.640 0.519
Br 0.105 0.885 0.766
Br 0.013 0.224 0.185
Br 0.477 0.276 0.683
Br 0.245 0.612 0.261
Br 0.436 0.910 0.238
Br 0.596 0.588 0.737
Br 0.032 0.219 0.615
Br 0.514 0.280 0.120
Br 0.414 0.749 0.894
Br 0.421 0.746 0.391
Br 0.904 0.046 0.341
Br 0.248 0.967 0.475
Br 0.469 0.528 0.975
Br 0.208 0.450 0.839
Br 0.106 0.443 0.162
Br 0.797 0.053 0.665
Br 0.006 0.674 0.814
Br 0.753 0.924 0.512
Br 0.932 0.570 0.011
Br 0.893 0.358 0.998
Br 0.501 0.138 0.502
Br 0.947 0.254 0.406
Br 0.461 0.245 0.910
Br 0.209 0.774 0.105
Br 0.232 0.725 0.606
Br 0.688 0.025 0.871
Br 0.959 0.474 0.366
Br 0.660 0.806 0.687
Br 0.934 0.822 0.314
Br 0.846 0.345 0.784
Br 0.445 0.158 0.290
Br 0.718 0.694 0.182
Cl 0.549 0.378 0.297
Cl 0.741 0.868 0.028
Cl 0.440 0.081 0.068
Cl 0.930 0.151 0.008
Cl 0.124 0.507 0.650
Cl 0.762 0.417 0.562
Cl 0.890 0.991 0.154
Cl 0.324 0.346 0.501
K has 8 Br/Cl at 3.11–3.74 Å; Er has 6 Br/Cl at 2.56–2.84 Å; Te has 3 to 6 Br at 2.48–2.95 Å.
By those neighbours, the K polyhedra share corners with one another and form chains; the Er polyhedra share edges with one another and form chains; no two Te share an anion. All the bonds between cations and anions together form sheets.

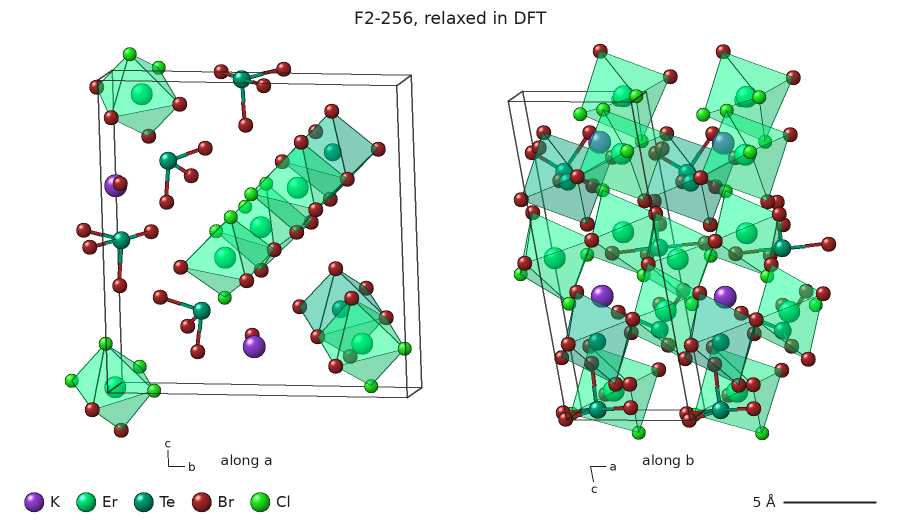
F2-256, relaxed in DFT, seen along a (left) and along b (right), with its conventional cell outlined. Polyhedra are drawn round Er and Te where four to nine neighbours enclose it, and the bonds of K are left out.

Volume 34.03 Å³/atom. Energy +3.4 meV/atom above DFT's lowest, where the learned potential had +2.8 above its own lowest of these.
On the final k-mesh, 4×2×2, the largest force is 0.028 eV/Å.
The gap is 2.26 eV, and the smallest direct one 2.32 eV.
The valence top lies at k = (0.250, 0.500, 0.500) in the calculated cell's axes, and is 93% Br p and 5% Te s. Its inverse masses along x, y and z are 0.76, 0.05 and 0.07 per electron mass.
The conduction bottom lies at k = (0.500, 0.500, 0.500) in the calculated cell's axes, and is 45% Te p, 42% Br p, 4% Br s, 3% Te s and 3% Br d. Its inverse masses along x, y and z are 0.66, 0.06 and 0.50 per electron mass.
The relaxation and the bands in r²SCAN+rVV10 took 96.99 CPU core-hours.
The density of states per eV and atom, smeared by 0.1 eV, against the energy in eV from the valence top. An orbital's share counts only what lies in the atoms' spheres. Energies with no states are left out. Columns: total, Cl p, Br p, Br d, Te p, Er d.
-5.0: 0.04 0.00 0.01 0.00 0.01 0.00
-4.8: 0.60 0.00 0.20 0.00 0.12 0.00
-4.6: 0.93 0.00 0.31 0.01 0.19 0.00
-4.4: 0.54 0.00 0.18 0.00 0.11 0.00
-4.2: 0.45 0.01 0.14 0.00 0.09 0.00
-4.0: 0.49 0.01 0.14 0.00 0.10 0.00
-3.8: 0.30 0.06 0.05 0.00 0.01 0.01
-3.6: 0.43 0.09 0.06 0.00 0.00 0.01
-3.4: 0.39 0.09 0.06 0.00 0.00 0.02
-3.2: 0.53 0.14 0.06 0.00 0.00 0.06
-3.0: 0.75 0.18 0.11 0.00 0.00 0.07
-2.8: 0.76 0.12 0.21 0.00 0.00 0.05
-2.6: 0.94 0.10 0.33 0.00 0.00 0.05
-2.4: 1.16 0.11 0.45 0.00 0.00 0.05
-2.2: 1.32 0.13 0.52 0.00 0.01 0.05
-2.0: 1.41 0.12 0.60 0.00 0.01 0.03
-1.8: 1.39 0.11 0.63 0.00 0.01 0.02
-1.6: 1.46 0.09 0.71 0.00 0.01 0.02
-1.4: 1.41 0.06 0.75 0.00 0.01 0.02
-1.2: 1.49 0.05 0.83 0.00 0.01 0.01
-1.0: 1.53 0.04 0.88 0.00 0.01 0.01
-0.8: 1.38 0.03 0.82 0.00 0.00 0.01
-0.6: 1.32 0.02 0.79 0.00 0.01 0.01
-0.4: 0.99 0.01 0.60 0.00 0.01 0.01
-0.2: 0.50 0.00 0.31 0.00 0.00 0.00
0.0: 0.23 0.00 0.14 0.00 0.00 0.00
0.2: 0.02 0.00 0.01 0.00 0.00 0.00
2.2: 0.12 0.00 0.03 0.00 0.04 0.00
2.4: 0.42 0.00 0.12 0.01 0.12 0.00
2.6: 0.47 0.00 0.14 0.01 0.14 0.01
2.8: 0.60 0.00 0.17 0.01 0.17 0.01
3.0: 0.61 0.00 0.18 0.01 0.18 0.01
3.2: 0.39 0.00 0.12 0.01 0.12 0.00
3.4: 0.14 0.00 0.05 0.00 0.04 0.00
3.6: 0.07 0.00 0.02 0.00 0.02 0.00
3.8: 0.23 0.00 0.07 0.01 0.07 0.00
4.0: 0.14 0.00 0.02 0.00 0.02 0.05
4.2: 0.35 0.01 0.02 0.01 0.00 0.21
4.4: 0.38 0.01 0.02 0.01 0.00 0.23
4.6: 0.45 0.01 0.03 0.01 0.00 0.28
4.8: 0.49 0.01 0.03 0.01 0.00 0.31
5.0: 0.34 0.01 0.02 0.01 0.00 0.22
5.2: 0.38 0.01 0.01 0.01 0.00 0.26
5.4: 0.45 0.01 0.02 0.01 0.00 0.32
5.6: 0.19 0.00 0.01 0.00 0.00 0.14
5.8: 0.03 0.00 0.00 0.00 0.00 0.01
6.0: 0.09 0.00 0.00 0.00 0.00 0.01
6.2: 0.21 0.00 0.01 0.01 0.00 0.06
6.4: 0.29 0.00 0.02 0.01 0.00 0.11
6.6: 0.41 0.00 0.02 0.01 0.00 0.16
6.8: 0.69 0.01 0.04 0.03 0.00 0.30
7.0: 0.64 0.01 0.03 0.02 0.00 0.26
7.2: 0.42 0.01 0.02 0.01 0.00 0.12
7.4: 0.50 0.01 0.02 0.03 0.00 0.06
7.6: 0.73 0.01 0.04 0.04 0.00 0.06
7.8: 0.84 0.01 0.04 0.06 0.00 0.05
8.0: 0.92 0.01 0.05 0.06 0.00 0.05

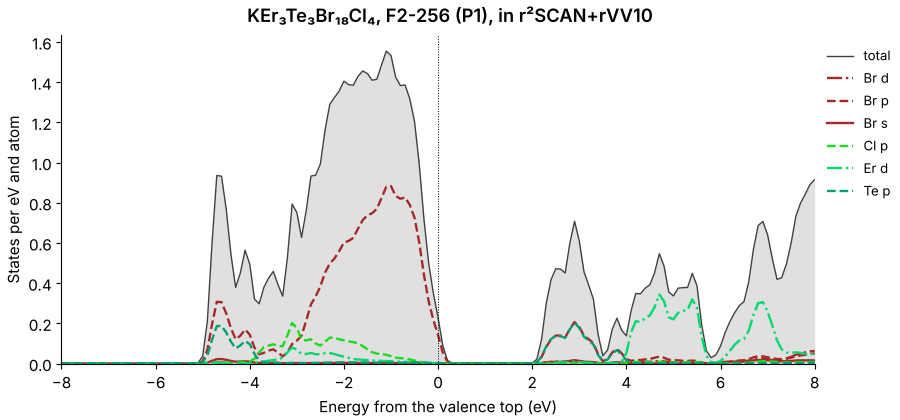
Density of states of F2-256, smeared by 0.1 eV. The gap on the k-mesh is 2.26 eV. The valence top has most weight on Br p, and the conduction bottom on Te p. No bands along a path were calculated for this cell of 58 atoms.

F2-636, an ordering of polymorph F1, has 58 atoms in the cell that was calculated.
Its relaxation, from the learned potential's structure, with the volume in Å³/atom, the pressure in GPa, the largest force in eV/Å and the energy in meV/atom above the last step's:
34.013 +0.03 0.014 +0.03
34.684 -0.17 0.029 +0.38
34.055 +0.02 0.006 0.00
Relaxed:
P1; a 6.858, b 16.973, c 17.636, α 87.7, β 79.2, γ 78.4
K 0.580 0.491 0.139
K 0.343 0.019 0.632
Er 0.812 0.838 0.170
Er 0.955 0.650 0.664
Er 0.659 0.395 0.432
Er 0.307 0.104 0.929
Er 0.805 0.009 0.009
Er 0.085 0.485 0.508
Te 0.310 0.749 0.267
Te 0.366 0.743 0.759
Te 0.231 0.289 0.241
Te 0.789 0.210 0.738
Te 0.873 0.060 0.484
Te 0.166 0.451 0.990
Br 0.182 0.113 0.791
Br 0.541 0.384 0.293
Br 0.204 0.951 0.952
Br 0.727 0.853 0.024
Br 0.913 0.157 0.002
Br 0.141 0.884 0.761
Br 0.996 0.225 0.184
Br 0.484 0.271 0.683
Br 0.221 0.609 0.274
Br 0.426 0.905 0.240
Br 0.632 0.587 0.739
Br 0.752 0.423 0.575
Br 0.040 0.217 0.614
Br 0.484 0.286 0.116
Br 0.448 0.750 0.892
Br 0.394 0.745 0.400
Br 0.888 0.053 0.341
Br 0.250 0.976 0.466
Br 0.221 0.452 0.844
Br 0.071 0.452 0.168
Br 0.802 0.051 0.662
Br 0.891 0.991 0.157
Br 0.042 0.673 0.812
Br 0.758 0.928 0.509
Br 0.910 0.580 0.007
Br 0.871 0.370 0.998
Br 0.946 0.259 0.406
Br 0.455 0.239 0.902
Br 0.199 0.764 0.112
Br 0.276 0.720 0.605
Br 0.691 0.016 0.867
Br 0.699 0.804 0.684
Br 0.917 0.822 0.318
Br 0.858 0.338 0.785
Br 0.434 0.162 0.286
Br 0.704 0.685 0.195
Cl 0.433 0.078 0.062
Cl 0.411 0.537 0.449
Cl 0.885 0.635 0.527
Cl 0.158 0.504 0.647
Cl 0.428 0.536 0.986
Cl 0.515 0.135 0.503
Cl 0.952 0.475 0.380
Cl 0.332 0.346 0.501
K has 8 or 9 Br/Cl at 3.09–3.78 Å; Er has 6 Br/Cl at 2.58–2.84 Å; Te has 3 to 6 Br/Cl at 2.49–2.96 Å (uncounted ones from 3.04).
By those neighbours, the K polyhedra share corners with one another and form chains; the Er polyhedra share edges with one another and form chains; no two Te share an anion. All the bonds between cations and anions together form sheets.

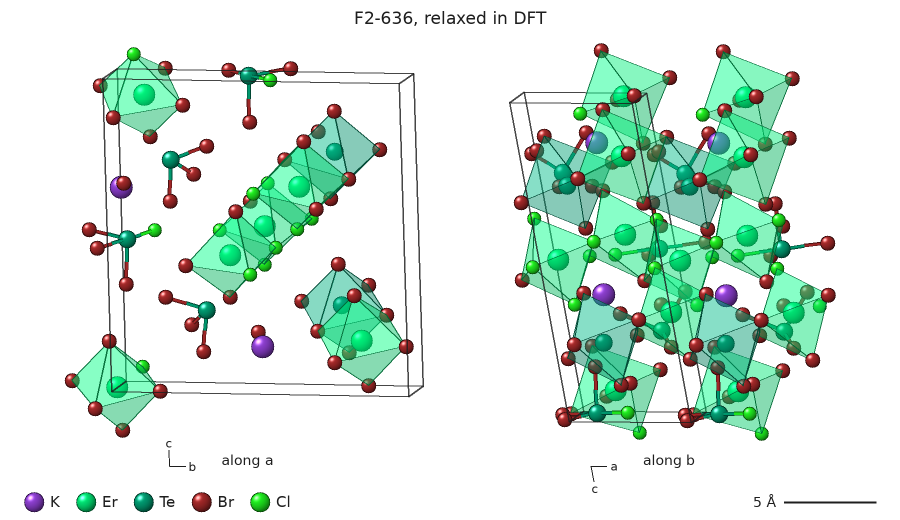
F2-636, relaxed in DFT, seen along a (left) and along b (right), with its conventional cell outlined. Polyhedra are drawn round Er and Te where four to nine neighbours enclose it, and the bonds of K are left out.

Volume 34.06 Å³/atom. Energy +8.2 meV/atom above DFT's lowest, where the learned potential had +7.7 above its own lowest of these.
On the final k-mesh, 4×2×2, the largest force is 0.029 eV/Å.
The gap is 2.41 eV, and the smallest direct one 2.48 eV.
The valence top lies at k = (0.250, 0.000, 0.500) in the calculated cell's axes, and is 78% Br p, 12% Cl p and 7% Te s. Its inverse masses along x, y and z are 0.49, 0.04 and 0.32 per electron mass.
The conduction bottom lies at k = (0.500, 0.000, 0.500) in the calculated cell's axes, and is 45% Te p, 42% Br p, 4% Br s and 3% Te s. Its inverse masses along x, y and z are 0.59, 0.01 and 0.55 per electron mass.
The relaxation and the bands in r²SCAN+rVV10 took 176.6 CPU core-hours.
The density of states per eV and atom, smeared by 0.1 eV, against the energy in eV from the valence top. An orbital's share counts only what lies in the atoms' spheres. Energies with no states are left out. Columns: total, Cl p, Br p, Br d, Te p, Er d.
-4.8: 0.07 0.00 0.02 0.00 0.01 0.00
-4.6: 0.76 0.01 0.25 0.00 0.15 0.00
-4.4: 1.01 0.01 0.31 0.01 0.20 0.00
-4.2: 0.53 0.02 0.15 0.00 0.11 0.00
-4.0: 0.45 0.01 0.13 0.00 0.09 0.00
-3.8: 0.33 0.02 0.08 0.00 0.06 0.00
-3.6: 0.20 0.05 0.02 0.00 0.00 0.01
-3.4: 0.39 0.07 0.07 0.00 0.00 0.01
-3.2: 0.43 0.07 0.10 0.00 0.00 0.03
-3.0: 0.51 0.13 0.06 0.00 0.00 0.05
-2.8: 0.61 0.11 0.13 0.00 0.00 0.05
-2.6: 0.89 0.10 0.30 0.00 0.00 0.06
-2.4: 1.02 0.07 0.42 0.00 0.00 0.06
-2.2: 1.30 0.11 0.52 0.00 0.00 0.06
-2.0: 1.37 0.13 0.55 0.00 0.01 0.05
-1.8: 1.32 0.11 0.57 0.00 0.01 0.03
-1.6: 1.39 0.09 0.65 0.00 0.01 0.02
-1.4: 1.51 0.08 0.75 0.00 0.01 0.02
-1.2: 1.59 0.08 0.82 0.00 0.01 0.02
-1.0: 1.62 0.08 0.86 0.00 0.01 0.01
-0.8: 1.49 0.06 0.84 0.00 0.00 0.01
-0.6: 1.43 0.05 0.82 0.00 0.00 0.01
-0.4: 1.26 0.03 0.74 0.00 0.01 0.01
-0.2: 0.95 0.02 0.56 0.00 0.01 0.00
0.0: 0.31 0.02 0.17 0.00 0.00 0.00
0.2: 0.02 0.00 0.01 0.00 0.00 0.00
2.2: 0.01 0.00 0.00 0.00 0.00 0.00
2.4: 0.20 0.00 0.05 0.00 0.06 0.00
2.6: 0.45 0.00 0.13 0.01 0.13 0.00
2.8: 0.43 0.00 0.13 0.01 0.12 0.01
3.0: 0.65 0.00 0.19 0.01 0.18 0.01
3.2: 0.57 0.00 0.17 0.01 0.17 0.01
3.4: 0.40 0.00 0.12 0.01 0.12 0.00
3.6: 0.07 0.00 0.02 0.00 0.02 0.00
3.8: 0.02 0.00 0.00 0.00 0.01 0.00
4.0: 0.22 0.02 0.04 0.00 0.07 0.01
4.2: 0.31 0.01 0.03 0.01 0.03 0.12
4.4: 0.35 0.01 0.02 0.01 0.00 0.21
4.6: 0.38 0.01 0.02 0.01 0.00 0.23
4.8: 0.51 0.01 0.04 0.01 0.00 0.32
5.0: 0.40 0.01 0.02 0.01 0.00 0.26
5.2: 0.31 0.00 0.02 0.01 0.00 0.21
5.4: 0.36 0.00 0.01 0.01 0.00 0.25
5.6: 0.45 0.01 0.02 0.01 0.00 0.32
5.8: 0.14 0.00 0.01 0.00 0.00 0.10
6.0: 0.03 0.00 0.00 0.00 0.00 0.00
6.2: 0.13 0.00 0.01 0.00 0.00 0.03
6.4: 0.23 0.00 0.01 0.01 0.00 0.08
6.6: 0.32 0.00 0.02 0.01 0.00 0.13
6.8: 0.49 0.00 0.03 0.02 0.00 0.20
7.0: 0.64 0.01 0.04 0.03 0.00 0.28
7.2: 0.61 0.01 0.03 0.02 0.00 0.24
7.4: 0.41 0.01 0.02 0.02 0.00 0.09
7.6: 0.52 0.01 0.03 0.03 0.00 0.05
7.8: 0.76 0.01 0.04 0.05 0.00 0.05
8.0: 0.86 0.01 0.05 0.06 0.00 0.05
8.2: 0.91 0.01 0.05 0.06 0.00 0.05

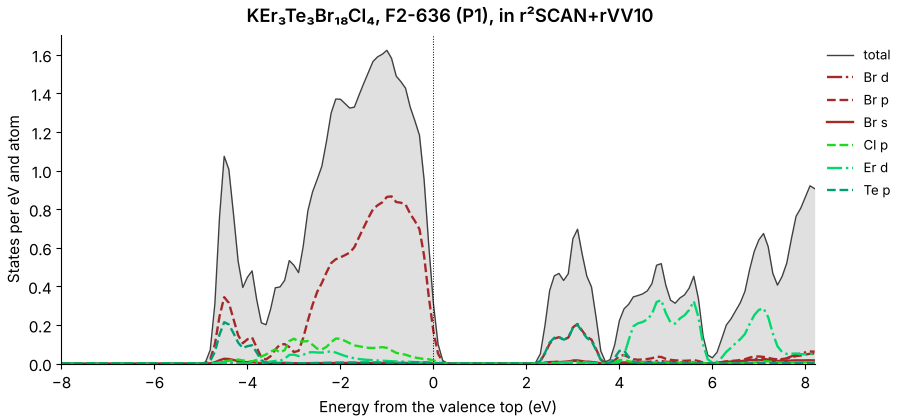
Density of states of F2-636, smeared by 0.1 eV. The gap on the k-mesh is 2.41 eV. The valence top has most weight on Br p, and the conduction bottom on Te p. No bands along a path were calculated for this cell of 58 atoms.

F3-1, one ordering of polymorph F3, has 29 atoms in the cell that was calculated.
Its relaxation, from the learned potential's structure, with the volume in Å³/atom, the pressure in GPa, the largest force in eV/Å and the energy in meV/atom above the last step's:
34.246 -0.01 0.238 -4.03
33.565 +0.25 0.245 -3.62
34.079 +0.05 0.062 -5.20
34.127 +0.03 0.019 -5.34
34.127 +0.08 0.350 +1.70
34.814 -0.15 0.340 +1.99
34.161 +0.05 0.042 +0.10
34.252 +0.01 0.010 0.00
Relaxed:
P1; a 8.598, b 9.937, c 11.730, α 85.3, β 88.0, γ 84.1
K 0.664 0.849 0.205
Er 0.310 0.500 0.755
Er 0.572 0.717 0.567
Er 0.076 0.685 0.463
Te 0.382 0.169 0.039
Te 0.017 0.502 0.076
Te 0.866 0.082 0.528
Br 0.346 0.487 0.006
Br 0.360 0.921 0.014
Br 0.049 0.209 0.083
Br 0.723 0.503 0.123
Br 0.559 0.655 0.804
Br 0.998 0.764 0.052
Br 0.683 0.141 0.011
Br 0.987 0.500 0.849
Br 0.348 0.222 0.793
Br 0.800 0.192 0.712
Br 0.872 0.786 0.644
Br 0.540 0.995 0.524
Br 0.790 0.280 0.389
Br 0.154 0.109 0.538
Br 0.982 0.922 0.329
Br 0.413 0.134 0.256
Br 0.129 0.485 0.297
Br 0.379 0.728 0.368
Cl 0.256 0.749 0.641
Cl 0.782 0.634 0.413
Cl 0.509 0.461 0.585
Cl 0.112 0.459 0.591
K has 8 Br/Cl at 3.23–3.62 Å; Er has 7 Br/Cl at 2.60–2.97 Å; Te has 3 to 6 Br at 2.50–2.91 Å.
By those neighbours, no two K share an anion; the Er polyhedra share edges and faces with one another and form chains; the Te polyhedra share corners with one another and form isolated groups. All the bonds between cations and anions together form isolated groups and a three-dimensional network.

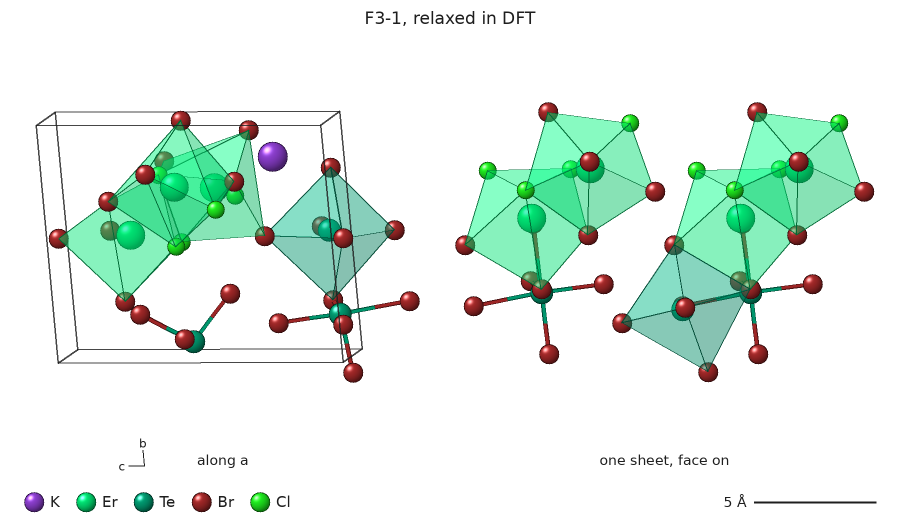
F3-1, relaxed in DFT, seen along a (left) and as one sheet, face on (right), with its conventional cell outlined. Polyhedra are drawn round Er and Te where four to nine neighbours enclose it, and the bonds of K are left out.

Volume 34.25 Å³/atom. Energy +8.7 meV/atom above DFT's lowest, where the learned potential had +6.5 above its own lowest of these.
On the final k-mesh, 3×3×2, the largest force is 0.009 eV/Å.
The gap is 2.36 eV, and the smallest direct one 2.40 eV.
The valence top lies at V, and is 84% Br p, 9% Te s and 3% Te p. Its inverse masses along x, y and z are 0.92, 0.23 and 0.54 per electron mass.
The conduction bottom lies at R, and is 46% Te p, 43% Br p and 5% Br s. Its inverse masses along x, y and z are 0.65, 1.42 and -0.01 per electron mass.
The relaxation and the bands in r²SCAN+rVV10 took 66.15 CPU core-hours.
The bands nearest the valence top, in eV from it:
Γ: -0.57 -0.54 -0.50 -0.48 -0.39 -0.34 -0.25 -0.05 2.63 2.94 3.04 3.09 3.12 3.19 3.39 3.52
X: -0.55 -0.52 -0.45 -0.37 -0.33 -0.29 -0.10 0.01 2.60 2.78 2.83 2.97 3.07 3.16 3.18 3.24
Y: -0.53 -0.50 -0.44 -0.40 -0.34 -0.26 -0.13 -0.12 2.59 2.69 3.03 3.06 3.16 3.20 3.37 3.53
Z: -0.57 -0.55 -0.47 -0.43 -0.42 -0.32 -0.20 -0.10 2.51 2.83 2.89 2.98 3.10 3.20 3.38 3.52
R: -0.55 -0.51 -0.47 -0.38 -0.26 -0.15 -0.06 0.00 2.40 2.61 2.68 2.79 2.97 3.08 3.19 3.29
T: -0.58 -0.56 -0.49 -0.37 -0.34 -0.24 -0.20 -0.09 2.51 2.67 2.82 2.98 3.10 3.20 3.35 3.52
U: -0.59 -0.51 -0.45 -0.34 -0.31 -0.23 -0.11 0.00 2.40 2.62 2.78 2.90 3.05 3.10 3.16 3.27
V: -0.61 -0.53 -0.49 -0.30 -0.27 -0.18 -0.04 0.04 2.60 2.63 2.79 2.86 2.98 3.16 3.19 3.28
0.5 of the way from Γ to X: -0.56 -0.56 -0.46 -0.43 -0.35 -0.32 -0.21 -0.04 2.64 2.88 2.96 3.08 3.11 3.17 3.26 3.38
0.5 of the way from Y to Γ: -0.57 -0.53 -0.47 -0.42 -0.37 -0.27 -0.25 -0.07 2.62 2.80 3.04 3.08 3.13 3.20 3.38 3.52
0.5 of the way from Γ to Z: -0.59 -0.56 -0.48 -0.46 -0.41 -0.33 -0.22 -0.07 2.57 2.91 2.97 3.04 3.10 3.17 3.39 3.52
0.5 of the way from R to Γ: -0.57 -0.52 -0.49 -0.38 -0.32 -0.24 -0.17 -0.09 2.51 2.79 2.84 2.98 3.10 3.16 3.29 3.37
0.5 of the way from Γ to T: -0.58 -0.56 -0.50 -0.42 -0.35 -0.27 -0.21 -0.09 2.57 2.80 2.95 3.02 3.10 3.18 3.38 3.52
0.5 of the way from U to Γ: -0.58 -0.53 -0.46 -0.41 -0.37 -0.24 -0.20 -0.07 2.51 2.82 2.92 3.01 3.11 3.17 3.29 3.38
0.5 of the way from Γ to V: -0.56 -0.52 -0.48 -0.38 -0.33 -0.28 -0.16 -0.08 2.63 2.79 2.90 3.07 3.09 3.16 3.27 3.37
The density of states per eV and atom, smeared by 0.1 eV, against the energy in eV from the valence top. An orbital's share counts only what lies in the atoms' spheres. Energies with no states are left out. Columns: total, Cl p, Br p, Br d, Te p, Er d.
-5.0: 0.02 0.00 0.01 0.00 0.00 0.00
-4.8: 0.32 0.00 0.10 0.00 0.06 0.00
-4.6: 0.69 0.00 0.22 0.00 0.13 0.00
-4.4: 0.98 0.00 0.32 0.01 0.20 0.00
-4.2: 0.75 0.01 0.24 0.00 0.15 0.00
-4.0: 0.41 0.03 0.11 0.00 0.06 0.01
-3.8: 0.32 0.06 0.05 0.00 0.02 0.01
-3.6: 0.39 0.09 0.05 0.00 0.00 0.01
-3.4: 0.32 0.08 0.03 0.00 0.00 0.01
-3.2: 0.52 0.13 0.06 0.00 0.00 0.03
-3.0: 0.49 0.11 0.09 0.00 0.00 0.03
-2.8: 0.67 0.12 0.15 0.00 0.00 0.05
-2.6: 0.74 0.10 0.23 0.00 0.00 0.04
-2.4: 0.91 0.08 0.34 0.00 0.00 0.03
-2.2: 1.14 0.09 0.47 0.00 0.00 0.03
-2.0: 1.26 0.09 0.55 0.00 0.00 0.03
-1.8: 1.40 0.09 0.65 0.00 0.01 0.03
-1.6: 1.43 0.08 0.70 0.00 0.01 0.03
-1.4: 1.41 0.07 0.72 0.00 0.01 0.03
-1.2: 1.66 0.08 0.87 0.00 0.00 0.03
-1.0: 1.82 0.09 0.98 0.00 0.01 0.03
-0.8: 1.63 0.07 0.91 0.00 0.00 0.02
-0.6: 1.38 0.05 0.79 0.00 0.00 0.01
-0.4: 1.00 0.03 0.59 0.00 0.01 0.01
-0.2: 0.74 0.02 0.43 0.00 0.01 0.00
0.0: 0.35 0.01 0.21 0.00 0.01 0.00
0.2: 0.02 0.00 0.01 0.00 0.00 0.00
2.4: 0.12 0.00 0.03 0.00 0.03 0.00
2.6: 0.38 0.00 0.11 0.01 0.11 0.01
2.8: 0.43 0.00 0.13 0.01 0.13 0.01
3.0: 0.70 0.00 0.21 0.02 0.21 0.01
3.2: 0.77 0.00 0.23 0.02 0.22 0.01
3.4: 0.49 0.00 0.15 0.01 0.14 0.01
3.6: 0.19 0.00 0.06 0.00 0.05 0.01
3.8: 0.02 0.00 0.01 0.00 0.00 0.00
4.2: 0.01 0.00 0.00 0.00 0.00 0.01
4.4: 0.23 0.01 0.01 0.00 0.00 0.13
4.6: 0.33 0.01 0.02 0.01 0.00 0.20
4.8: 0.58 0.01 0.03 0.01 0.00 0.36
5.0: 0.30 0.00 0.02 0.01 0.00 0.19
5.2: 0.44 0.01 0.02 0.01 0.00 0.28
5.4: 0.35 0.01 0.02 0.01 0.00 0.23
5.6: 0.41 0.01 0.02 0.01 0.00 0.26
5.8: 0.41 0.01 0.02 0.01 0.00 0.25
6.0: 0.35 0.01 0.02 0.01 0.00 0.18
6.2: 0.49 0.01 0.03 0.01 0.00 0.25
6.4: 0.46 0.01 0.03 0.01 0.00 0.22
6.6: 0.46 0.01 0.03 0.01 0.00 0.20
6.8: 0.44 0.01 0.02 0.01 0.00 0.18
7.0: 0.39 0.01 0.02 0.01 0.00 0.15
7.2: 0.38 0.01 0.02 0.02 0.00 0.07
7.4: 0.58 0.01 0.03 0.03 0.00 0.04
7.6: 0.70 0.01 0.04 0.04 0.00 0.04
7.8: 0.78 0.01 0.05 0.05 0.00 0.04
8.0: 0.81 0.01 0.05 0.05 0.00 0.03
8.2: 0.76 0.01 0.05 0.05 0.00 0.03
8.4: 0.91 0.01 0.06 0.06 0.00 0.03
8.6: 0.93 0.01 0.06 0.06 0.00 0.03

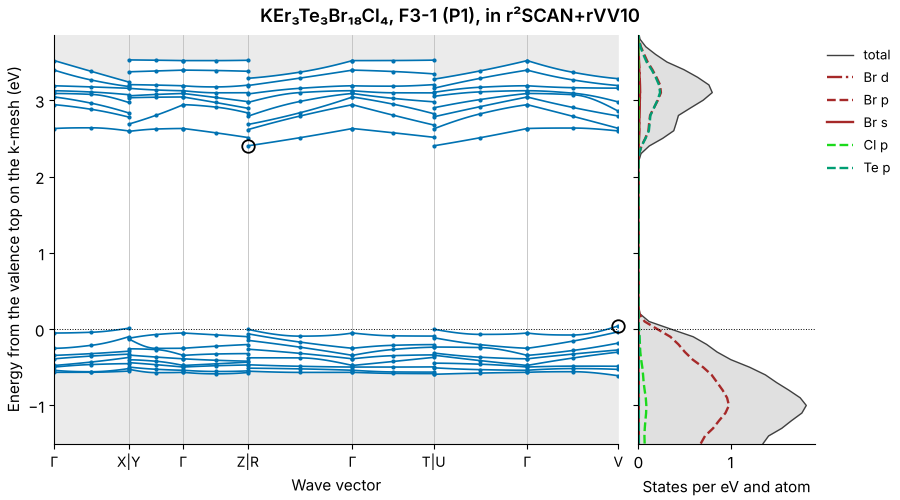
Bands and density of states of F3-1, in its cell of 29 atoms. The gap is 2.36 eV and indirect. The valence top lies at V with most weight on Br p, and the conduction bottom at R with most on Te p. Dots are calculated levels and lines join them in order of energy; only 16 bands round the valence top were kept, and any others lie in the grey areas. Rings mark the band edges.

F3-361, an ordering of polymorph F3, has 58 atoms in the cell that was calculated.
Relaxed:
P1; a 12.017, b 12.712, c 13.767, α 79.2, β 81.2, γ 86.9
K 0.775 0.388 0.703
K 0.779 0.888 0.211
Er 0.240 0.397 0.103
Er 0.450 0.936 0.354
Er 0.552 0.701 0.617
Er 0.245 0.899 0.594
Er 0.445 0.431 0.859
Er 0.550 0.204 0.123
Te 0.955 0.594 0.224
Te 0.915 0.251 0.244
Te 0.473 0.409 0.528
Te 0.959 0.092 0.717
Te 0.918 0.749 0.742
Te 0.472 0.910 0.037
Br 0.407 0.828 0.726
Br 0.403 0.545 0.015
Br 0.403 0.325 0.235
Br 0.000 0.434 0.086
Br 0.950 0.210 0.849
Br 0.893 0.408 0.374
Br 0.859 0.609 0.895
Br 0.209 0.424 0.898
Br 0.940 0.611 0.622
Br 0.009 0.751 0.077
Br 0.140 0.226 0.254
Br 0.188 0.538 0.237
Br 0.287 0.816 0.065
Br 0.370 0.550 0.679
Br 0.598 0.268 0.458
Br 0.437 0.028 0.877
Br 0.749 0.121 0.699
Br 0.711 0.822 0.691
Br 0.645 0.849 0.448
Br 0.004 0.930 0.580
Br 0.949 0.712 0.356
Br 0.901 0.906 0.870
Br 0.859 0.107 0.394
Br 0.213 0.928 0.389
Br 0.937 0.120 0.119
Br 0.009 0.251 0.572
Br 0.143 0.730 0.752
Br 0.195 0.045 0.723
Br 0.288 0.321 0.541
Br 0.507 0.286 0.733
Br 0.597 0.772 0.964
Br 0.454 0.536 0.368
Br 0.670 0.050 0.025
Br 0.745 0.625 0.206
Br 0.710 0.328 0.188
Br 0.642 0.346 0.947
Cl 0.384 0.759 0.500
Cl 0.609 0.078 0.285
Cl 0.401 0.035 0.508
Cl 0.380 0.257 0.009
Cl 0.602 0.574 0.783
Cl 0.519 0.805 0.234
Cl 0.662 0.552 0.533
Cl 0.386 0.055 0.186
K has 8 Br/Cl at 3.23–3.65 Å; Er has 7 Br/Cl at 2.58–2.94 Å; Te has 3 or 6 Br at 2.50–3.01 Å (uncounted ones from 2.92, among them Cl).
By those neighbours, no two K share an anion; the Er polyhedra share edges and faces with one another and form chains; the Te polyhedra share edges with one another and form isolated groups. All the bonds between cations and anions together form isolated groups and a three-dimensional network.
Volume 35.19 Å³/atom. Energy +12.5 meV/atom above DFT's lowest, where the learned potential had +10.4 above its own lowest of these.
On the final k-mesh, 2×2×2, the largest force is 0.032 eV/Å.
The gap is 2.49 eV, and the smallest direct one 2.50 eV.
The valence top lies at k = (0.500, 0.500, 0.500) in the calculated cell's axes, and is 86% Br p and 10% Te s. Its inverse masses along x, y and z are 1.63, 0.26 and 0.27 per electron mass.
The conduction bottom lies at k = (0.500, 0.000, 0.000) in the calculated cell's axes, and is 46% Te p, 42% Br p, 5% Br s, 3% Er d and 3% Br d. Its inverse masses along x, y and z are 0.72, 0.47 and 0.29 per electron mass.
The relaxation and the bands in r²SCAN+rVV10 took 10576 s on 60 CPU cores (Intel(R) Xeon(R) Processor).

F3-596, an ordering of polymorph F3, has 58 atoms in the cell that was calculated.
Relaxed:
P1; a 12.062, b 12.810, c 13.881, α 78.2, β 80.5, γ 85.9
K 0.781 0.382 0.705
K 0.781 0.883 0.207
Er 0.242 0.397 0.094
Er 0.450 0.931 0.360
Er 0.550 0.700 0.624
Er 0.241 0.894 0.596
Er 0.451 0.433 0.854
Er 0.553 0.207 0.122
Te 0.956 0.592 0.216
Te 0.918 0.254 0.237
Te 0.468 0.411 0.532
Te 0.957 0.092 0.717
Te 0.911 0.754 0.739
Te 0.469 0.911 0.044
Br 0.619 0.080 0.294
Br 0.402 0.826 0.730
Br 0.396 0.551 0.003
Br 0.405 0.332 0.227
Br 0.004 0.438 0.077
Br 0.949 0.204 0.851
Br 0.898 0.405 0.366
Br 0.856 0.613 0.893
Br 0.216 0.418 0.890
Br 0.922 0.623 0.617
Br 0.010 0.753 0.073
Br 0.145 0.223 0.242
Br 0.187 0.535 0.229
Br 0.287 0.816 0.082
Br 0.591 0.273 0.460
Br 0.427 0.025 0.884
Br 0.666 0.546 0.523
Br 0.702 0.829 0.699
Br 0.645 0.843 0.454
Br 0.001 0.936 0.579
Br 0.947 0.703 0.351
Br 0.896 0.907 0.868
Br 0.871 0.113 0.392
Br 0.214 0.920 0.391
Br 0.933 0.119 0.118
Br 0.007 0.253 0.574
Br 0.139 0.720 0.742
Br 0.189 0.037 0.726
Br 0.285 0.319 0.556
Br 0.515 0.288 0.733
Br 0.593 0.773 0.973
Br 0.437 0.533 0.371
Br 0.667 0.052 0.024
Br 0.746 0.626 0.199
Br 0.712 0.333 0.188
Br 0.646 0.349 0.948
Cl 0.385 0.754 0.507
Cl 0.394 0.031 0.509
Cl 0.387 0.257 0.007
Cl 0.613 0.572 0.782
Cl 0.388 0.554 0.689
Cl 0.520 0.804 0.240
Cl 0.759 0.127 0.702
Cl 0.392 0.058 0.193
K has 8 Br/Cl at 3.29–3.57 Å; Er has 7 Br/Cl at 2.57–2.99 Å; Te has 3 or 6 Br/Cl at 2.43–3.01 Å (uncounted ones from 2.92).
By those neighbours, no two K share an anion; the Er polyhedra share edges and faces with one another and form chains; the Te polyhedra share edges with one another and form isolated groups. All the bonds between cations and anions together form isolated groups and a three-dimensional network.
Volume 35.68 Å³/atom. Energy +15.9 meV/atom above DFT's lowest, where the learned potential had +13.6 above its own lowest of these.
On the final k-mesh, 2×2×2, the largest force is 0.030 eV/Å.
The gap is 2.51 eV, and direct to within 0.005 eV.
The valence top lies at k = (0.500, 0.500, 0.500) in the calculated cell's axes, and is 85% Br p and 11% Te s. Its inverse masses along x, y and z are 1.18, 0.24 and 0.34 per electron mass.
The conduction bottom lies at k = (0.500, 0.000, 0.000) in the calculated cell's axes, and is 45% Te p, 42% Br p, 4% Er d and 4% Br s. Its inverse masses along x, y and z are 1.08, 0.19 and 0.20 per electron mass.
The relaxation and the bands in r²SCAN+rVV10 took 11077 s on 60 CPU cores (Intel(R) Xeon(R) Processor).

F3-814, an ordering of polymorph F3, has 58 atoms in the cell that was calculated.
Relaxed:
P1; a 11.900, b 12.736, c 13.633, α 80.5, β 82.9, γ 87.8
K 0.772 0.376 0.710
K 0.781 0.890 0.235
Er 0.245 0.409 0.096
Er 0.445 0.939 0.359
Er 0.549 0.704 0.618
Er 0.245 0.908 0.606
Er 0.439 0.434 0.856
Er 0.545 0.194 0.124
Te 0.957 0.599 0.222
Te 0.923 0.253 0.241
Te 0.469 0.411 0.522
Te 0.949 0.089 0.716
Te 0.920 0.743 0.744
Te 0.473 0.907 0.024
Br 0.351 0.751 0.499
Br 0.435 0.030 0.536
Br 0.398 0.812 0.741
Br 0.354 0.245 0.997
Br 0.615 0.574 0.793
Br 0.407 0.323 0.231
Br 0.002 0.429 0.080
Br 0.934 0.198 0.857
Br 0.909 0.415 0.370
Br 0.873 0.610 0.903
Br 0.951 0.596 0.632
Br 0.996 0.768 0.088
Br 0.146 0.241 0.255
Br 0.199 0.559 0.221
Br 0.287 0.819 0.024
Br 0.497 0.792 0.230
Br 0.463 0.030 0.859
Br 0.670 0.547 0.527
Br 0.740 0.112 0.689
Br 0.002 0.915 0.582
Br 0.959 0.705 0.364
Br 0.893 0.907 0.866
Br 0.870 0.113 0.394
Br 0.215 0.983 0.403
Br 0.946 0.114 0.121
Br 0.000 0.255 0.582
Br 0.137 0.736 0.764
Br 0.188 0.051 0.735
Br 0.288 0.317 0.522
Br 0.497 0.289 0.724
Br 0.600 0.768 0.958
Br 0.451 0.535 0.360
Br 0.674 0.036 0.039
Br 0.744 0.626 0.212
Br 0.709 0.322 0.188
Br 0.632 0.325 0.945
Cl 0.606 0.077 0.294
Cl 0.422 0.522 0.020
Cl 0.219 0.464 0.901
Cl 0.384 0.550 0.682
Cl 0.593 0.287 0.455
Cl 0.712 0.809 0.668
Cl 0.621 0.831 0.443
Cl 0.384 0.049 0.184
K has 8 Br/Cl at 3.21–3.66 Å; Er has 7 Br/Cl at 2.61–3.01 Å; Te has 4 to 6 Br/Cl at 2.34–3.01 Å (uncounted ones from 2.84).
By those neighbours, no two K share an anion; the Er polyhedra share edges and faces with one another and form chains; the Te polyhedra share corners with one another and form isolated groups. All the bonds between cations and anions together form a three-dimensional network.
Volume 34.86 Å³/atom. Energy +19.5 meV/atom above DFT's lowest, where the learned potential had +16.9 above its own lowest of these.
On the final k-mesh, 2×2×2, the largest force is 0.024 eV/Å.
The gap is 2.29 eV, and the smallest direct one 2.31 eV.
The valence top lies at k = (0.500, 0.500, 0.500) in the calculated cell's axes, and is 88% Br p and 8% Te s. Its inverse masses along x, y and z are 2.55, 0.09 and 0.17 per electron mass.
The conduction bottom lies at k = (0.500, 0.000, 0.000) in the calculated cell's axes, and is 46% Te p, 42% Br p and 5% Br s. Its inverse masses along x, y and z are 0.06, 1.03 and 0.46 per electron mass.
The relaxation and the bands in r²SCAN+rVV10 took 9960 s on 60 CPU cores (Intel(R) Xeon(R) Processor), not counting earlier runs of it.

S1362, an ordered state of polymorph S1022, has 58 atoms in the cell that was calculated.
Relaxed:
P1; a 10.205, b 11.508, c 18.870, α 89.9, β 89.8, γ 72.5
K 0.402 0.498 0.505
K 0.903 0.025 0.993
Er 0.954 0.004 0.745
Er 0.323 0.891 0.627
Er 0.584 0.115 0.630
Er 0.449 0.498 0.244
Er 0.819 0.386 0.127
Er 0.066 0.620 0.129
Te 0.070 0.399 0.654
Te 0.590 0.831 0.877
Te 0.433 0.282 0.976
Te 0.550 0.904 0.150
Te 0.104 0.317 0.368
Te 0.941 0.764 0.479
Br 0.641 0.241 0.523
Br 0.494 0.667 0.619
Br 0.585 0.009 0.002
Br 0.866 0.856 0.836
Br 0.379 0.326 0.661
Br 0.200 0.838 0.509
Br 0.221 0.218 0.954
Br 0.814 0.467 0.638
Br 0.359 0.823 0.920
Br 0.086 0.107 0.638
Br 0.817 0.906 0.637
Br 0.449 0.000 0.732
Br 0.328 0.496 0.937
Br 0.622 0.666 0.788
Br 0.066 0.353 0.783
Br 0.542 0.219 0.858
Br 0.093 0.605 0.677
Br 0.727 0.690 0.967
Br 0.517 0.588 0.362
Br 0.107 0.751 0.021
Br 0.085 0.489 0.500
Br 0.856 0.820 0.170
Br 0.698 0.339 0.005
Br 0.733 0.699 0.452
Br 0.297 0.979 0.123
Br 0.883 0.292 0.413
Br 0.585 0.601 0.139
Br 0.306 0.413 0.132
Br 0.947 0.492 0.232
Br 0.228 0.706 0.221
Br 0.832 0.979 0.440
Br 0.147 0.157 0.275
Br 0.521 0.852 0.276
Br 0.058 0.707 0.362
Br 0.577 0.105 0.183
Br 0.255 0.176 0.455
Cl 0.019 0.094 0.853
Cl 0.474 0.988 0.547
Cl 0.734 0.189 0.723
Cl 0.186 0.828 0.730
Cl 0.973 0.174 0.117
Cl 0.358 0.360 0.324
Cl 0.963 0.488 0.046
Cl 0.680 0.322 0.229
K has 6 Br/Cl at 3.09–3.83 Å (uncounted ones from 3.85); Er has 6 Br/Cl at 2.48–2.91 Å; Te has 3 Br at 2.49–2.52 Å.
By those neighbours, no two K share an anion; the Er polyhedra share edges with one another and form chains; no two Te share an anion. All the bonds between cations and anions together form isolated groups and a three-dimensional network.
Volume 36.44 Å³/atom. Energy +28.4 meV/atom above DFT's lowest, where the learned potential had +15.3 above its own lowest of these.
On the final k-mesh, 3×2×2, the largest force is 0.062 eV/Å.
The gap is 2.72 eV, and the smallest direct one 2.73 eV.
The valence top lies at k = (0.000, 0.500, 0.500) in the calculated cell's axes, and is 94% Br p. Its inverse masses along x, y and z are -0.01, 0.10 and 0.02 per electron mass.
The conduction bottom lies at k = (0.333, 0.500, 0.000) in the calculated cell's axes, and is 46% Te p, 41% Br p and 4% Br s. Its inverse masses along x, y and z are 0.12, 0.24 and 0.19 per electron mass.
The relaxation and the bands in r²SCAN+rVV10 took 217.98 CPU core-hours.

S1569, an ordered state, has 29 atoms in the cell that was calculated.
Relaxed:
P1; a 6.638, b 10.992, c 14.891, α 107.7, β 92.5, γ 107.6
K 0.476 0.494 0.261
Er 0.089 0.875 0.344
Er 0.686 0.058 0.253
Er 0.130 0.048 0.059
Te 0.494 0.026 0.634
Te 0.870 0.394 0.548
Te 0.776 0.630 0.994
Br 0.696 0.905 0.055
Br 0.546 0.199 0.110
Br 0.877 0.422 0.938
Br 0.096 0.505 0.713
Br 0.719 0.581 0.578
Br 0.423 0.509 0.041
Br 0.024 0.126 0.403
Br 0.889 0.148 0.683
Br 0.035 0.859 0.518
Br 0.517 0.816 0.670
Br 0.139 0.802 0.935
Br 0.029 0.150 0.933
Br 0.353 0.098 0.786
Br 0.472 0.274 0.616
Br 0.044 0.613 0.250
Br 0.612 0.292 0.360
Br 0.584 0.602 0.839
Br 0.171 0.506 0.468
Cl 0.711 0.811 0.247
Cl 0.039 0.214 0.206
Cl 0.253 0.935 0.191
Cl 0.493 0.986 0.404
K has 8 Br/Cl at 3.32–3.76 Å; Er has 6 or 8 Br/Cl at 2.57–3.24 Å; Te has 4 or 5 Br at 2.47–2.95 Å.
By those neighbours, the K polyhedra share corners with one another and form chains; the Er polyhedra share corners and edges with one another and form chains; the Te polyhedra share corners with one another and form isolated groups. All the bonds between cations and anions together form sheets.
Volume 33.64 Å³/atom. Energy +23.4 meV/atom above DFT's lowest, where the learned potential had +16.1 above its own lowest of these.
On the final k-mesh, 4×3×2, the largest force is 0.015 eV/Å.
The gap is 2.40 eV, and the smallest direct one 2.43 eV.
The valence top lies at U_2, and is 89% Br p, 4% Te p and 4% Te s. Its inverse masses along x, y and z are 0.08, 0.55 and 0.39 per electron mass.
The conduction bottom lies at X, and is 44% Te p, 43% Br p, 3% Br s, 3% Br d and 3% Te s. Its inverse masses along x, y and z are 0.16, 0.19 and 0.07 per electron mass.
The relaxation and the bands in r²SCAN+rVV10 took 32.57 CPU core-hours.

S530, an ordered state of polymorph S542, has 58 atoms in the cell that was calculated.
Its relaxation, from the learned potential's structure, with the volume in Å³/atom, the pressure in GPa, the largest force in eV/Å and the energy in meV/atom above the last step's:
35.160 +0.02 0.019 +0.03
35.868 -0.14 0.023 +0.43
35.110 +0.03 0.006 0.00
Relaxed:
P1; a 6.885, b 15.992, c 18.898, α 88.1, β 83.6, γ 80.1
K 0.333 0.522 0.825
K 0.981 0.018 0.357
Er 0.760 0.119 0.853
Er 0.225 0.360 0.325
Er 0.516 0.603 0.570
Er 0.276 0.886 0.099
Er 0.763 0.963 0.012
Er 0.079 0.515 0.488
Te 0.247 0.214 0.761
Te 0.785 0.278 0.226
Te 0.868 0.727 0.737
Te 0.680 0.805 0.284
Te 0.449 0.981 0.496
Te 0.774 0.547 0.968
Br 0.698 0.133 0.210
Br 0.536 0.796 0.790
Br 0.400 0.742 0.346
Br 0.050 0.363 0.750
Br 0.030 0.901 0.223
Br 0.479 0.048 0.797
Br 0.894 0.438 0.266
Br 0.410 0.443 0.552
Br 0.058 0.039 0.056
Br 0.296 0.517 0.354
Br 0.834 0.815 0.400
Br 0.031 0.730 0.852
Br 0.963 0.287 0.102
Br 0.436 0.216 0.639
Br 0.411 0.974 0.630
Br 0.730 0.076 0.503
Br 0.128 0.447 0.967
Br 0.738 0.537 0.101
Br 0.798 0.559 0.805
Br 0.478 0.982 0.333
Br 0.963 0.132 0.715
Br 0.435 0.364 0.187
Br 0.215 0.119 0.483
Br 0.644 0.414 0.947
Br 0.415 0.640 0.967
Br 0.160 0.892 0.495
Br 0.675 0.743 0.596
Br 0.512 0.753 0.152
Br 0.029 0.202 0.903
Br 0.568 0.276 0.371
Br 0.854 0.505 0.617
Br 0.128 0.204 0.288
Br 0.529 0.280 0.825
Br 0.917 0.668 0.256
Br 0.994 0.859 0.691
Br 0.003 0.809 0.039
Cl 0.292 0.622 0.688
Cl 0.935 0.968 0.881
Cl 0.497 0.881 0.974
Cl 0.536 0.977 0.133
Cl 0.743 0.587 0.446
Cl 0.577 0.114 0.980
Cl 0.036 0.362 0.452
Cl 0.199 0.658 0.506
K has 7 or 8 Br/Cl at 3.01–3.69 Å; Er has 6 Br/Cl at 2.56–2.85 Å; Te has 3 to 6 Br at 2.48–2.97 Å (uncounted ones from 3.03).
By those neighbours, the K polyhedra share corners with one another and form chains; the Er polyhedra share edges with one another and form chains; no two Te share an anion. All the bonds between cations and anions together form chains.

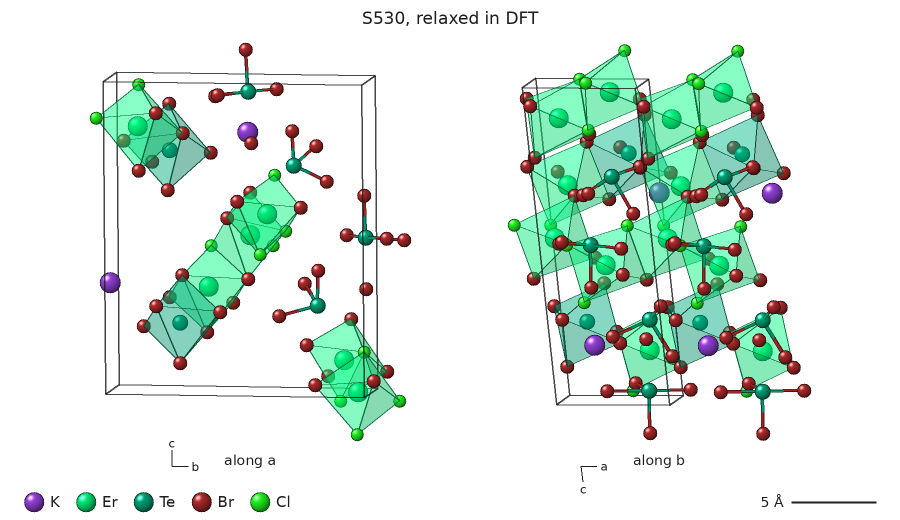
S530, relaxed in DFT, seen along a (left) and along b (right), with its conventional cell outlined. Polyhedra are drawn round Er and Te where four to nine neighbours enclose it, and the bonds of K are left out.

Volume 35.11 Å³/atom. Energy +7.8 meV/atom above DFT's lowest, where the learned potential had +7.6 above its own lowest of these.
On the final k-mesh, 4×2×2, the largest force is 0.048 eV/Å.
The gap is 2.17 eV, and the smallest direct one 2.21 eV.
The valence top lies at k = (0.250, 0.000, 0.000) in the calculated cell's axes, and is 91% Br p and 6% Te s. Its inverse masses along x, y and z are 0.76, 0.06 and 0.08 per electron mass.
The conduction bottom lies at k = (0.000, 0.000, 0.000) in the calculated cell's axes, and is 47% Te p, 42% Br p, 4% Br s and 3% Br d. Its inverse masses along x, y and z are 0.43, 0.23 and 0.03 per electron mass.
The relaxation and the bands in r²SCAN+rVV10 took 112.22 CPU core-hours.
The density of states per eV and atom, smeared by 0.1 eV, against the energy in eV from the valence top. An orbital's share counts only what lies in the atoms' spheres. Energies with no states are left out. Columns: total, Cl p, Br p, Te p, Er d.
-5.0: 0.02 0.00 0.01 0.00 0.00
-4.8: 0.39 0.00 0.13 0.08 0.00
-4.6: 1.05 0.01 0.35 0.21 0.00
-4.4: 0.67 0.00 0.22 0.14 0.00
-4.2: 0.41 0.00 0.13 0.08 0.00
-4.0: 0.51 0.01 0.15 0.10 0.00
-3.8: 0.25 0.04 0.04 0.02 0.01
-3.6: 0.39 0.09 0.05 0.00 0.01
-3.4: 0.43 0.09 0.06 0.00 0.02
-3.2: 0.40 0.11 0.04 0.00 0.04
-3.0: 0.69 0.17 0.10 0.00 0.07
-2.8: 0.85 0.14 0.22 0.00 0.06
-2.6: 0.93 0.11 0.31 0.00 0.05
-2.4: 1.11 0.10 0.43 0.00 0.05
-2.2: 1.36 0.12 0.55 0.01 0.05
-2.0: 1.36 0.12 0.57 0.01 0.04
-1.8: 1.42 0.11 0.64 0.01 0.03
-1.6: 1.50 0.09 0.73 0.01 0.02
-1.4: 1.55 0.07 0.81 0.01 0.02
-1.2: 1.51 0.05 0.83 0.00 0.01
-1.0: 1.55 0.04 0.89 0.00 0.01
-0.8: 1.40 0.03 0.82 0.00 0.01
-0.6: 1.20 0.02 0.72 0.01 0.01
-0.4: 1.03 0.01 0.63 0.01 0.01
-0.2: 0.58 0.00 0.36 0.01 0.00
0.0: 0.20 0.00 0.12 0.00 0.00
0.2: 0.01 0.00 0.01 0.00 0.00
2.0: 0.02 0.00 0.00 0.00 0.00
2.2: 0.18 0.00 0.05 0.05 0.00
2.4: 0.32 0.00 0.09 0.09 0.00
2.6: 0.40 0.00 0.12 0.11 0.01
2.8: 0.49 0.00 0.14 0.14 0.01
3.0: 0.60 0.00 0.18 0.17 0.01
3.2: 0.50 0.00 0.16 0.15 0.01
3.4: 0.25 0.00 0.08 0.08 0.00
3.6: 0.12 0.00 0.04 0.04 0.00
3.8: 0.17 0.00 0.06 0.05 0.00
4.0: 0.09 0.00 0.02 0.02 0.02
4.2: 0.37 0.01 0.02 0.00 0.22
4.4: 0.38 0.01 0.02 0.00 0.23
4.6: 0.37 0.01 0.02 0.00 0.23
4.8: 0.55 0.01 0.03 0.00 0.35
5.0: 0.37 0.01 0.02 0.00 0.24
5.2: 0.37 0.01 0.01 0.00 0.25
5.4: 0.42 0.01 0.01 0.00 0.30
5.6: 0.25 0.00 0.01 0.00 0.18
5.8: 0.04 0.00 0.00 0.00 0.01
6.0: 0.09 0.00 0.00 0.00 0.01
6.2: 0.18 0.00 0.01 0.00 0.05
6.4: 0.32 0.00 0.02 0.00 0.12
6.6: 0.43 0.01 0.02 0.00 0.17
6.8: 0.62 0.01 0.03 0.00 0.27
7.0: 0.66 0.01 0.03 0.00 0.27
7.2: 0.48 0.01 0.03 0.00 0.14
7.4: 0.49 0.01 0.03 0.00 0.05
7.6: 0.68 0.01 0.03 0.00 0.05

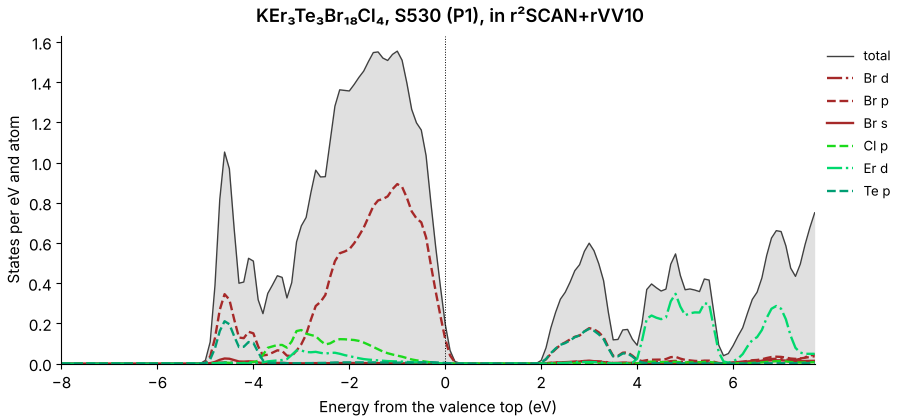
Density of states of S530, smeared by 0.1 eV. The gap on the k-mesh is 2.17 eV. The valence top has most weight on Br p, and the conduction bottom on Te p. No bands along a path were calculated for this cell of 58 atoms.

S542, an ordered state, has 58 atoms in the cell that was calculated.
Its relaxation, from the learned potential's structure, with the volume in Å³/atom, the pressure in GPa, the largest force in eV/Å and the energy in meV/atom above the last step's:
34.722 +0.50 0.486 +2.49
35.421 +0.28 0.482 +2.45
35.112 +0.03 0.076 +0.06
35.128 +0.01 0.021 0.00
Relaxed:
P1; a 6.886, b 16.034, c 18.862, α 87.7, β 82.9, γ 80.5
K 0.329 0.518 0.825
K 0.989 0.012 0.350
Er 0.768 0.123 0.851
Er 0.223 0.362 0.326
Er 0.514 0.604 0.569
Er 0.265 0.890 0.103
Er 0.760 0.963 0.014
Er 0.077 0.516 0.488
Te 0.260 0.217 0.757
Te 0.785 0.279 0.227
Te 0.868 0.723 0.738
Te 0.684 0.805 0.281
Te 0.448 0.980 0.494
Te 0.763 0.547 0.969
Br 0.695 0.134 0.214
Br 0.540 0.794 0.794
Br 0.405 0.745 0.348
Br 0.067 0.365 0.745
Br 0.490 0.052 0.794
Br 0.896 0.439 0.265
Br 0.408 0.444 0.550
Br 0.051 0.041 0.059
Br 0.961 0.964 0.876
Br 0.294 0.519 0.352
Br 0.847 0.816 0.396
Br 0.035 0.724 0.852
Br 0.965 0.287 0.103
Br 0.451 0.217 0.634
Br 0.413 0.975 0.629
Br 0.730 0.076 0.496
Br 0.115 0.447 0.967
Br 0.730 0.540 0.103
Br 0.789 0.556 0.806
Br 0.482 0.980 0.331
Br 0.975 0.136 0.713
Br 0.437 0.364 0.187
Br 0.215 0.116 0.481
Br 0.627 0.414 0.954
Br 0.405 0.640 0.969
Br 0.155 0.892 0.496
Br 0.668 0.743 0.597
Br 0.501 0.755 0.155
Br 0.036 0.206 0.901
Br 0.563 0.280 0.373
Br 0.848 0.507 0.618
Br 0.124 0.206 0.290
Br 0.541 0.283 0.822
Br 0.917 0.669 0.252
Br 0.000 0.853 0.689
Br 0.995 0.811 0.043
Cl 0.032 0.902 0.220
Cl 0.287 0.618 0.688
Cl 0.491 0.884 0.977
Cl 0.531 0.979 0.135
Cl 0.744 0.589 0.445
Cl 0.581 0.114 0.978
Cl 0.030 0.364 0.453
Cl 0.198 0.659 0.506
K has 8 or 9 Br/Cl at 3.01–3.76 Å (uncounted ones from 3.82); Er has 6 Br/Cl at 2.56–2.85 Å; Te has 3 to 6 Br at 2.47–2.97 Å (uncounted ones from 3.03).
By those neighbours, the K polyhedra share corners with one another and form chains; the Er polyhedra share edges with one another and form chains; no two Te share an anion. All the bonds between cations and anions together form sheets.

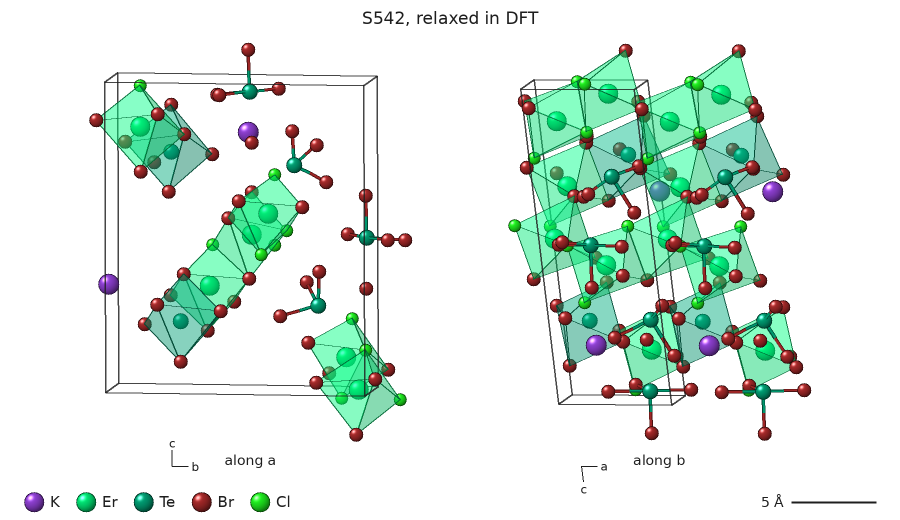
S542, relaxed in DFT, seen along a (left) and along b (right), with its conventional cell outlined. Polyhedra are drawn round Er and Te where four to nine neighbours enclose it, and the bonds of K are left out.

Volume 35.13 Å³/atom. Energy +8.3 meV/atom above DFT's lowest, where the learned potential had +7.8 above its own lowest of these.
On the final k-mesh, 4×2×2, the largest force is 0.039 eV/Å.
The gap is 2.21 eV, and the smallest direct one 2.26 eV.
The valence top lies at k = (0.250, 0.000, 0.000) in the calculated cell's axes, and is 91% Br p and 5% Te s. Its inverse masses along x, y and z are 0.81, 0.05 and 0.06 per electron mass.
The conduction bottom lies at k = (0.000, 0.000, 0.000) in the calculated cell's axes, and is 47% Te p, 42% Br p, 4% Br s and 3% Br d. Its inverse masses along x, y and z are 0.48, 0.22 and 0.04 per electron mass.
The relaxation and the bands in r²SCAN+rVV10 took 6083 s on 60 CPU cores (Intel(R) Xeon(R) Processor).
The density of states per eV and atom, smeared by 0.1 eV, against the energy in eV from the valence top. An orbital's share counts only what lies in the atoms' spheres. Energies with no states are left out. Columns: total, Cl p, Br p, Te p, Er s, Er d.
-5.0: 0.01 0.00 0.00 0.00 0.00 0.00
-4.8: 0.41 0.00 0.13 0.08 0.00 0.00
-4.6: 1.08 0.01 0.35 0.22 0.00 0.00
-4.4: 0.63 0.00 0.20 0.13 0.00 0.00
-4.2: 0.43 0.00 0.13 0.09 0.00 0.00
-4.0: 0.49 0.01 0.14 0.10 0.00 0.00
-3.8: 0.17 0.03 0.03 0.01 0.01 0.00
-3.6: 0.38 0.08 0.06 0.00 0.05 0.01
-3.4: 0.50 0.10 0.08 0.00 0.05 0.02
-3.2: 0.29 0.07 0.03 0.00 0.01 0.03
-3.0: 0.72 0.17 0.11 0.00 0.00 0.07
-2.8: 0.78 0.13 0.20 0.00 0.00 0.05
-2.6: 1.02 0.11 0.36 0.00 0.00 0.06
-2.4: 1.16 0.10 0.46 0.00 0.01 0.06
-2.2: 1.34 0.11 0.55 0.01 0.01 0.05
-2.0: 1.39 0.12 0.58 0.01 0.00 0.04
-1.8: 1.46 0.13 0.63 0.01 0.00 0.03
-1.6: 1.55 0.11 0.73 0.01 0.00 0.02
-1.4: 1.58 0.08 0.81 0.01 0.00 0.02
-1.2: 1.52 0.06 0.83 0.00 0.00 0.01
-1.0: 1.57 0.04 0.90 0.00 0.00 0.01
-0.8: 1.38 0.03 0.81 0.00 0.00 0.01
-0.6: 1.21 0.02 0.72 0.01 0.00 0.01
-0.4: 0.98 0.01 0.59 0.01 0.00 0.01
-0.2: 0.53 0.00 0.33 0.01 0.00 0.00
0.0: 0.20 0.00 0.12 0.00 0.00 0.00
0.2: 0.01 0.00 0.01 0.00 0.00 0.00
2.0: 0.01 0.00 0.00 0.00 0.00 0.00
2.2: 0.17 0.00 0.05 0.05 0.00 0.00
2.4: 0.36 0.00 0.11 0.11 0.00 0.00
2.6: 0.41 0.00 0.12 0.12 0.00 0.01
2.8: 0.50 0.00 0.14 0.14 0.00 0.01
3.0: 0.59 0.00 0.17 0.17 0.00 0.01
3.2: 0.47 0.00 0.15 0.14 0.00 0.01
3.4: 0.25 0.00 0.08 0.07 0.00 0.00
3.6: 0.12 0.00 0.04 0.03 0.00 0.00
3.8: 0.18 0.00 0.06 0.05 0.00 0.00
4.0: 0.11 0.00 0.02 0.02 0.00 0.04
4.2: 0.36 0.01 0.02 0.00 0.00 0.22
4.4: 0.37 0.01 0.02 0.00 0.00 0.22
4.6: 0.38 0.01 0.02 0.00 0.00 0.23
4.8: 0.52 0.01 0.03 0.00 0.00 0.33
5.0: 0.34 0.01 0.02 0.00 0.00 0.23
5.2: 0.38 0.01 0.01 0.00 0.00 0.26
5.4: 0.41 0.01 0.01 0.00 0.00 0.29
5.6: 0.28 0.01 0.01 0.00 0.00 0.20
5.8: 0.04 0.00 0.00 0.00 0.00 0.01
6.0: 0.10 0.00 0.00 0.00 0.00 0.02
6.2: 0.20 0.00 0.01 0.00 0.01 0.06
6.4: 0.31 0.00 0.02 0.00 0.01 0.12
6.6: 0.41 0.01 0.02 0.00 0.01 0.16
6.8: 0.61 0.01 0.03 0.00 0.01 0.26
7.0: 0.63 0.01 0.03 0.00 0.01 0.26
7.2: 0.50 0.01 0.03 0.00 0.01 0.15
7.4: 0.52 0.01 0.03 0.00 0.01 0.06
7.6: 0.68 0.01 0.03 0.00 0.02 0.05

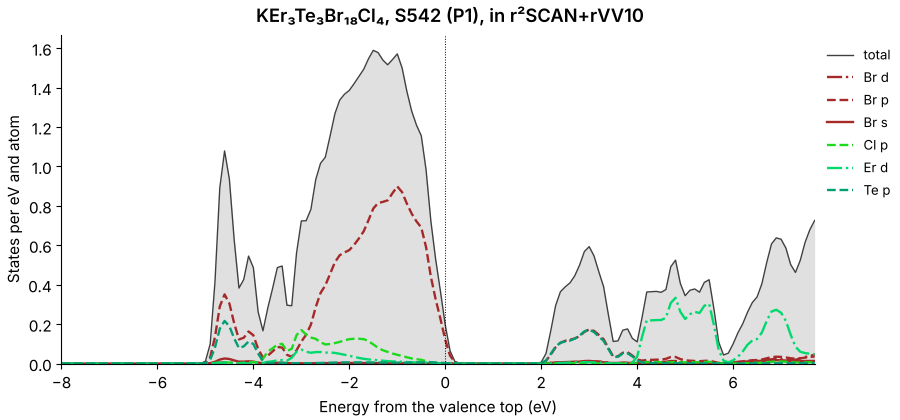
Density of states of S542, smeared by 0.1 eV. The gap on the k-mesh is 2.21 eV. The valence top has most weight on Br p, and the conduction bottom on Te p. No bands along a path were calculated for this cell of 58 atoms.

S606, an ordered state of polymorph S612, has 58 atoms in the cell that was calculated.
Relaxed:
P1; a 12.945, b 13.316, c 14.023, α 64.6, β 64.2, γ 76.5
K 0.034 0.439 0.724
K 0.533 0.940 0.209
Er 0.620 0.920 0.838
Er 0.664 0.607 0.953
Er 0.923 0.815 0.633
Er 0.119 0.422 0.342
Er 0.159 0.113 0.456
Er 0.426 0.310 0.133
Te 0.821 0.782 0.300
Te 0.188 0.804 0.268
Te 0.191 0.810 0.754
Te 0.326 0.281 0.800
Te 0.698 0.301 0.759
Te 0.700 0.302 0.248
Br 0.662 0.046 0.924
Br 0.807 0.842 0.107
Br 0.016 0.916 0.168
Br 0.796 0.476 0.610
Br 0.560 0.762 0.065
Br 0.862 0.239 0.835
Br 0.635 0.672 0.405
Br 0.771 0.208 0.619
Br 0.457 0.064 0.774
Br 0.207 0.919 0.853
Br 0.002 0.981 0.674
Br 0.833 0.470 0.025
Br 0.376 0.693 0.734
Br 0.572 0.170 0.440
Br 0.122 0.695 0.641
Br 0.699 0.944 0.351
Br 0.576 0.458 0.910
Br 0.908 0.743 0.478
Br 0.150 0.544 0.440
Br 0.305 0.337 0.611
Br 0.520 0.412 0.665
Br 0.291 0.976 0.115
Br 0.349 0.744 0.348
Br 0.135 0.176 0.912
Br 0.262 0.702 0.135
Br 0.956 0.567 0.276
Br 0.722 0.417 0.339
Br 0.510 0.474 0.172
Br 0.324 0.981 0.536
Br 0.881 0.182 0.234
Br 0.067 0.669 0.942
Br 0.627 0.189 0.136
Br 0.210 0.447 0.848
Br 0.069 0.964 0.413
Br 0.247 0.464 0.108
Br 0.415 0.234 0.979
Cl 0.811 0.787 0.856
Cl 0.553 0.755 0.829
Cl 0.748 0.957 0.621
Cl 0.826 0.614 0.754
Cl 0.310 0.292 0.355
Cl 0.064 0.265 0.552
Cl 0.051 0.260 0.328
Cl 0.325 0.113 0.259
K has 8 or 9 Br/Cl at 3.13–3.90 Å (uncounted ones from 3.86); Er has 6 or 7 Br/Cl at 2.61–2.99 Å; Te has 4 or 5 Br at 2.50–2.98 Å (uncounted ones from 3.06).
By those neighbours, no two K share an anion; the Er polyhedra share edges and faces with one another and form chains; the Te polyhedra share corners with one another and form isolated groups. All the bonds between cations and anions together form a three-dimensional network.
Volume 33.85 Å³/atom. Energy +15.9 meV/atom above DFT's lowest, where the learned potential had +9.5 above its own lowest of these.
On the final k-mesh, 2×2×2, the largest force is 0.049 eV/Å.
The gap is 2.63 eV, and the smallest direct one 2.68 eV.
The valence top lies at k = (0.500, 0.500, 0.000) in the calculated cell's axes, and is 88% Br p and 7% Te s. Its inverse masses along x, y and z are 0.35, 0.51 and 0.40 per electron mass.
The conduction bottom lies at k = (0.000, 0.500, 0.500) in the calculated cell's axes, and is 45% Te p, 42% Br p and 5% Br s. Its inverse masses along x, y and z are 0.69, 0.21 and 0.27 per electron mass.
The relaxation and the bands in r²SCAN+rVV10 took 3189 s on 60 CPU cores (Intel(R) Xeon(R) Processor), not counting earlier runs of it.

S612, an ordered state, has 29 atoms in the cell that was calculated.
Relaxed:
P1; a 8.733, b 10.690, c 10.778, α 98.4, β 94.8, γ 96.6
K 0.527 0.250 0.849
Er 0.451 0.541 0.244
Er 0.728 0.383 0.439
Er 0.263 0.442 0.556
Te 0.394 0.877 0.920
Te 0.004 0.543 0.936
Te 0.001 0.052 0.442
Br 0.297 0.415 0.023
Br 0.351 0.086 0.051
Br 0.069 0.815 0.921
Br 0.730 0.595 0.911
Br 0.673 0.376 0.174
Br 0.905 0.302 0.914
Br 0.688 0.956 0.922
Br 0.026 0.607 0.170
Br 0.474 0.770 0.164
Br 0.866 0.944 0.233
Br 0.016 0.321 0.352
Br 0.700 0.139 0.498
Br 0.939 0.881 0.572
Br 0.261 0.985 0.387
Br 0.185 0.236 0.670
Br 0.350 0.947 0.707
Br 0.966 0.517 0.629
Br 0.352 0.611 0.781
Cl 0.399 0.332 0.358
Cl 0.683 0.617 0.417
Cl 0.288 0.630 0.425
Cl 0.560 0.415 0.632
K has 9 Br/Cl at 3.14–3.84 Å; Er has 6 or 7 Br/Cl at 2.61–2.97 Å; Te has 4 or 5 Br at 2.50–2.98 Å (uncounted ones from 3.08).
By those neighbours, no two K share an anion; the Er polyhedra share edges and faces with one another and form chains; the Te polyhedra share corners with one another and form isolated groups. All the bonds between cations and anions together form a three-dimensional network.
Volume 33.92 Å³/atom. Energy +16.0 meV/atom above DFT's lowest, where the learned potential had +9.7 above its own lowest of these.
On the final k-mesh, 3×2×2, the largest force is 0.016 eV/Å.
The gap is 2.65 eV, and the smallest direct one 2.70 eV.
The valence top lies at X, and is 85% Br p, 6% Cl p and 6% Te s. Its inverse masses along x, y and z are 0.45, 0.49 and 0.34 per electron mass.
The conduction bottom lies at R_2, and is 45% Te p, 42% Br p, 4% Br s, 3% Br d and 3% Er d. Its inverse masses along x, y and z are 0.42, 0.79 and 0.02 per electron mass.
The relaxation and the bands in r²SCAN+rVV10 took 1178 s on 60 CPU cores (Intel(R) Xeon(R) Processor).

S619, an ordered state, has 58 atoms in the cell that was calculated.
Relaxed:
P1; a 10.593, b 12.984, c 14.896, α 76.5, β 85.4, γ 77.7
K 0.736 0.697 0.173
K 0.743 0.177 0.670
Er 0.436 0.326 0.924
Er 0.602 0.573 0.866
Er 0.563 0.406 0.154
Er 0.448 0.831 0.410
Er 0.612 0.075 0.367
Er 0.544 0.902 0.654
Te 0.118 0.662 0.261
Te 0.460 0.471 0.463
Te 0.939 0.687 0.699
Te 0.117 0.153 0.779
Te 0.473 0.976 0.962
Te 0.948 0.227 0.239
Br 0.897 0.223 0.850
Br 0.191 0.493 0.420
Br 0.417 0.828 0.092
Br 0.568 0.425 0.765
Br 0.714 0.914 0.997
Br 0.034 0.824 0.126
Br 0.423 0.115 0.064
Br 0.214 0.335 0.845
Br 0.002 0.516 0.643
Br 0.692 0.177 0.184
Br 0.865 0.554 0.875
Br 0.145 0.677 0.775
Br 0.990 0.340 0.077
Br 0.751 0.430 0.260
Br 0.051 0.537 0.175
Br 0.469 0.793 0.842
Br 0.346 0.340 0.110
Br 0.394 0.575 0.212
Br 0.906 0.694 0.353
Br 0.187 0.027 0.953
Br 0.395 0.329 0.592
Br 0.614 0.918 0.260
Br 0.696 0.415 0.518
Br 0.046 0.257 0.610
Br 0.383 0.617 0.555
Br 0.225 0.820 0.341
Br 0.089 0.063 0.199
Br 0.651 0.673 0.676
Br 0.859 0.084 0.408
Br 0.107 0.272 0.331
Br 0.001 0.804 0.548
Br 0.759 0.910 0.737
Br 0.052 0.989 0.749
Br 0.481 0.295 0.342
Br 0.330 0.864 0.583
Br 0.383 0.068 0.725
Cl 0.567 0.163 0.857
Cl 0.653 0.359 0.987
Cl 0.371 0.539 0.922
Cl 0.621 0.587 0.041
Cl 0.576 0.659 0.362
Cl 0.653 0.865 0.487
Cl 0.374 0.044 0.378
Cl 0.575 0.091 0.542
K has 9 Br/Cl at 3.13–3.92 Å; Er has 6 or 7 Br/Cl at 2.58–3.05 Å; Te has 4 or 5 Br at 2.49–3.01 Å (uncounted ones from 2.89, among them Cl).
By those neighbours, no two K share an anion; the Er polyhedra share edges and faces with one another and form chains; the Te polyhedra share corners with one another and form isolated groups. All the bonds between cations and anions together form a three-dimensional network.
Volume 33.55 Å³/atom. Energy +15.7 meV/atom above DFT's lowest, where the learned potential had +9.8 above its own lowest of these.
On the final k-mesh, 3×2×2, the largest force is 0.038 eV/Å.
The gap is 2.52 eV, and the smallest direct one 2.53 eV.
The valence top lies at k = (0.000, 0.500, 0.500) in the calculated cell's axes, and is 88% Br p and 6% Te s. Its inverse masses along x, y and z are 0.14, 0.55 and 0.17 per electron mass.
The conduction bottom lies at k = (0.333, 0.500, 0.500) in the calculated cell's axes, and is 48% Br p and 41% Te p. Its inverse masses along x, y and z are 0.04, 0.04 and 0.04 per electron mass.
The relaxation and the bands in r²SCAN+rVV10 took 3550 s on 60 CPU cores (Intel(R) Xeon(R) Processor).

S620, an ordered state, has 58 atoms in the cell that was calculated.
Relaxed:
P1; a 6.883, b 15.404, c 19.352, α 89.2, β 81.9, γ 86.7
K 0.376 0.500 0.830
K 0.924 0.007 0.334
Er 0.796 0.123 0.840
Er 0.254 0.372 0.330
Er 0.592 0.592 0.581
Er 0.161 0.884 0.098
Er 0.701 0.965 0.007
Er 0.134 0.518 0.499
Te 0.319 0.209 0.742
Te 0.806 0.290 0.230
Te 0.957 0.704 0.746
Te 0.533 0.805 0.281
Te 0.383 0.992 0.480
Te 0.806 0.539 0.968
Br 0.680 0.141 0.214
Br 0.646 0.774 0.806
Br 0.215 0.757 0.341
Br 0.152 0.358 0.725
Br 0.512 0.044 0.779
Br 0.963 0.455 0.265
Br 0.929 0.961 0.876
Br 0.687 0.823 0.396
Br 0.123 0.705 0.858
Br 0.990 0.297 0.109
Br 0.517 0.206 0.623
Br 0.441 0.965 0.605
Br 0.693 0.093 0.466
Br 0.133 0.437 0.968
Br 0.788 0.558 0.098
Br 0.841 0.528 0.810
Br 0.393 0.990 0.321
Br 0.018 0.120 0.704
Br 0.479 0.379 0.195
Br 0.179 0.132 0.491
Br 0.633 0.399 0.972
Br 0.466 0.630 0.968
Br 0.059 0.905 0.497
Br 0.759 0.738 0.618
Br 0.381 0.751 0.151
Br 0.578 0.294 0.372
Br 0.395 0.880 0.966
Br 0.449 0.990 0.131
Br 0.122 0.212 0.290
Br 0.611 0.284 0.803
Br 0.713 0.658 0.268
Br 0.125 0.838 0.702
Br 0.572 0.131 0.969
Br 0.032 0.355 0.458
Br 0.291 0.675 0.521
Br 0.883 0.804 0.035
Cl 0.921 0.889 0.212
Cl 0.357 0.594 0.696
Cl 0.440 0.447 0.547
Cl 0.984 0.030 0.060
Cl 0.330 0.523 0.372
Cl 0.077 0.203 0.877
Cl 0.899 0.500 0.616
Cl 0.822 0.594 0.458
K has 6 or 7 Br/Cl at 2.98–3.62 Å; Er has 6 Br/Cl at 2.54–2.85 Å; Te has 3 to 6 Br at 2.47–2.96 Å (uncounted ones from 2.89, among them Cl).
By those neighbours, no two K share an anion; the Er polyhedra share edges with one another and form chains; no two Te share an anion. All the bonds between cations and anions together form sheets.
Volume 34.96 Å³/atom. Energy +10.2 meV/atom above DFT's lowest, where the learned potential had +9.8 above its own lowest of these.
On the final k-mesh, 4×2×2, the largest force is 0.044 eV/Å.
The gap is 2.27 eV, and the smallest direct one 2.31 eV.
The valence top lies at k = (0.250, 0.000, 0.000) in the calculated cell's axes, and is 92% Br p and 5% Te s. Its inverse masses along x, y and z are 0.62, 0.04 and 0.01 per electron mass.
The conduction bottom lies at k = (0.000, 0.000, 0.500) in the calculated cell's axes, and is 48% Te p, 43% Br p, 3% Br s and 3% Br d. Its inverse masses along x, y and z are 0.39, 0.05 and 0.01 per electron mass.
The relaxation and the bands in r²SCAN+rVV10 took 3316 s on 60 CPU cores (Intel(R) Xeon(R) Processor).

S628, an ordered state, has 29 atoms in the cell that was calculated.
Relaxed:
P1; a 8.579, b 10.794, c 11.061, α 100.9, β 98.6, γ 95.6
K 0.522 0.223 0.837
Er 0.429 0.557 0.259
Er 0.725 0.394 0.453
Er 0.259 0.446 0.565
Te 0.396 0.871 0.933
Te 0.024 0.519 0.947
Te 0.999 0.065 0.397
Br 0.326 0.417 0.014
Br 0.400 0.090 0.071
Br 0.095 0.799 0.976
Br 0.748 0.581 0.939
Br 0.677 0.408 0.201
Br 0.915 0.284 0.927
Br 0.675 0.941 0.871
Br 0.079 0.578 0.188
Br 0.513 0.772 0.181
Br 0.873 0.012 0.171
Br 0.692 0.138 0.454
Br 0.910 0.863 0.458
Br 0.265 0.998 0.358
Br 0.177 0.235 0.659
Br 0.259 0.936 0.740
Br 0.969 0.525 0.654
Br 0.268 0.661 0.459
Br 0.377 0.615 0.793
Cl 0.379 0.349 0.357
Cl 0.006 0.348 0.381
Cl 0.655 0.625 0.461
Cl 0.558 0.395 0.639
K has 7 Br/Cl at 3.16–3.53 Å; Er has 7 Br/Cl at 2.61–3.03 Å; Te has 4 or 5 Br at 2.48–2.97 Å.
By those neighbours, no two K share an anion; the Er polyhedra share edges and faces with one another and form chains; the Te polyhedra share corners with one another and form isolated groups. All the bonds between cations and anions together form a three-dimensional network.
Volume 33.99 Å³/atom. Energy +14.4 meV/atom above DFT's lowest, where the learned potential had +10.0 above its own lowest of these.
On the final k-mesh, 3×2×2, the largest force is 0.010 eV/Å.
The gap is 2.59 eV, and the smallest direct one 2.61 eV.
The valence top lies at X, and is 85% Br p, 6% Te s and 5% Cl p. Its inverse masses along x, y and z are 0.08, 0.34 and 0.25 per electron mass.
The conduction bottom lies at T_2, and is 48% Br p, 40% Te p and 3% Er d. Its inverse masses along x, y and z are 0.15, 0.03 and 0.18 per electron mass.
The relaxation and the bands in r²SCAN+rVV10 took 1076 s on 60 CPU cores (Intel(R) Xeon(R) Processor).

S639, an ordered state, has 58 atoms in the cell that was calculated.
Relaxed:
P1; a 11.030, b 11.436, c 17.234, α 96.9, β 93.3, γ 111.3
K 0.086 0.040 0.081
K 0.526 0.511 0.504
Er 0.762 0.272 0.036
Er 0.401 0.150 0.905
Er 0.397 0.115 0.657
Er 0.257 0.761 0.501
Er 0.901 0.660 0.377
Er 0.935 0.644 0.138
Te 0.577 0.185 0.308
Te 0.479 0.716 0.764
Te 0.500 0.614 0.064
Te 0.831 0.467 0.766
Te 0.988 0.269 0.331
Te 0.890 0.898 0.647
Br 0.889 0.130 0.976
Br 0.837 0.749 0.033
Br 0.704 0.645 0.689
Br 0.779 0.182 0.181
Br 0.654 0.266 0.645
Br 0.340 0.316 0.008
Br 0.415 0.566 0.191
Br 0.428 0.203 0.409
Br 0.622 0.801 0.893
Br 0.653 0.360 0.911
Br 0.683 0.444 0.129
Br 0.508 0.035 0.784
Br 0.588 0.848 0.110
Br 0.271 0.724 0.811
Br 0.512 0.952 0.306
Br 0.301 0.618 0.993
Br 0.418 0.173 0.191
Br 0.412 0.489 0.780
Br 0.372 0.664 0.394
Br 0.168 0.298 0.237
Br 0.328 0.620 0.603
Br 0.170 0.825 0.155
Br 0.783 0.778 0.477
Br 0.949 0.980 0.791
Br 0.970 0.660 0.863
Br 0.145 0.316 0.452
Br 0.136 0.873 0.405
Br 0.179 0.880 0.639
Br 0.013 0.544 0.267
Br 0.814 0.748 0.252
Br 0.009 0.105 0.600
Br 0.785 0.225 0.434
Br 0.935 0.321 0.809
Br 0.681 0.936 0.638
Br 0.969 0.523 0.657
Br 0.931 0.036 0.311
Cl 0.202 0.973 0.928
Cl 0.296 0.197 0.777
Cl 0.980 0.470 0.045
Cl 0.537 0.084 0.006
Cl 0.340 0.267 0.584
Cl 0.682 0.471 0.358
Cl 0.449 0.979 0.537
Cl 0.022 0.579 0.480
K has 7 or 8 Br/Cl at 3.12–3.96 Å; Er has 6 Br/Cl at 2.48–2.93 Å; Te has 3 or 4 Br at 2.47–2.94 Å (uncounted ones from 3.02, among them Cl).
By those neighbours, no two K share an anion; the Er polyhedra share edges with one another and form chains; the Te polyhedra share corners with one another and form isolated groups. All the bonds between cations and anions together form isolated groups and a three-dimensional network.
Volume 34.46 Å³/atom. Energy +20.2 meV/atom above DFT's lowest, where the learned potential had +10.3 above its own lowest of these.
On the final k-mesh, 3×2×2, the largest force is 0.025 eV/Å.
The gap is 2.57 eV, and direct to within 0.005 eV.
The valence top lies at k = (0.333, 0.500, 0.500) in the calculated cell's axes, and is 95% Br p. Its inverse masses along x, y and z are -0.02, 0.01 and 0.10 per electron mass.
The conduction bottom lies at k = (0.000, 0.000, 0.000) in the calculated cell's axes, and is 45% Br p, 42% Te p and 3% Br s. Its inverse masses along x, y and z are 0.12, 0.09 and 0.28 per electron mass.
The relaxation and the bands in r²SCAN+rVV10 took 6019 s on 60 CPU cores (AMD EPYC).

S644, an ordered state of polymorph S620, has 58 atoms in the cell that was calculated.
Relaxed:
P1; a 6.861, b 15.601, c 19.279, α 88.9, β 81.9, γ 84.7
K 0.365 0.502 0.830
K 0.939 0.010 0.338
Er 0.783 0.120 0.843
Er 0.252 0.366 0.325
Er 0.576 0.590 0.580
Er 0.184 0.883 0.098
Er 0.709 0.960 0.008
Er 0.124 0.515 0.497
Te 0.296 0.209 0.747
Te 0.809 0.283 0.226
Te 0.937 0.708 0.744
Te 0.568 0.808 0.281
Te 0.393 0.991 0.483
Te 0.792 0.542 0.969
Br 0.698 0.135 0.209
Br 0.623 0.780 0.804
Br 0.252 0.763 0.342
Br 0.120 0.358 0.734
Br 0.501 0.044 0.782
Br 0.949 0.446 0.262
Br 0.930 0.957 0.876
Br 0.337 0.524 0.362
Br 0.721 0.824 0.396
Br 0.106 0.708 0.855
Br 0.996 0.289 0.103
Br 0.494 0.209 0.628
Br 0.429 0.968 0.612
Br 0.696 0.089 0.474
Br 0.126 0.440 0.968
Br 0.768 0.555 0.099
Br 0.826 0.536 0.809
Br 0.415 0.992 0.325
Br 0.001 0.123 0.706
Br 0.474 0.370 0.189
Br 0.180 0.131 0.490
Br 0.630 0.404 0.967
Br 0.445 0.634 0.969
Br 0.073 0.905 0.497
Br 0.732 0.735 0.614
Br 0.409 0.752 0.153
Br 0.580 0.284 0.368
Br 0.462 0.987 0.134
Br 0.131 0.207 0.286
Br 0.584 0.281 0.810
Br 0.758 0.662 0.266
Br 0.100 0.838 0.696
Br 0.559 0.124 0.973
Br 0.034 0.354 0.455
Br 0.265 0.670 0.519
Br 0.911 0.802 0.036
Cl 0.945 0.894 0.213
Cl 0.340 0.593 0.695
Cl 0.434 0.446 0.547
Cl 0.996 0.025 0.057
Cl 0.057 0.198 0.882
Cl 0.420 0.880 0.975
Cl 0.890 0.498 0.615
Cl 0.804 0.589 0.456
K has 8 Br/Cl at 2.97–3.67 Å (uncounted ones from 3.76); Er has 6 Br/Cl at 2.54–2.85 Å; Te has 3 to 6 Br at 2.47–2.96 Å (uncounted ones from 2.88, among them Cl).
By those neighbours, the K polyhedra share corners with one another and form isolated groups and chains; the Er polyhedra share edges with one another and form chains; no two Te share an anion. All the bonds between cations and anions together form sheets.
Volume 35.07 Å³/atom. Energy +11.1 meV/atom above DFT's lowest, where the learned potential had +10.4 above its own lowest of these.
On the final k-mesh, 4×2×2, the largest force is 0.043 eV/Å.
The gap is 2.21 eV, and the smallest direct one 2.25 eV.
The valence top lies at k = (0.250, 0.000, 0.000) in the calculated cell's axes, and is 92% Br p and 5% Te s. Its inverse masses along x, y and z are 0.75, 0.06 and -0.01 per electron mass.
The conduction bottom lies at k = (0.000, 0.000, 0.000) in the calculated cell's axes, and is 47% Te p, 43% Br p, 4% Br s and 3% Br d. Its inverse masses along x, y and z are 0.38, 0.16 and 0.04 per electron mass.
The relaxation and the bands in r²SCAN+rVV10 took 6333 s on 60 CPU cores (Intel(R) Xeon(R) Processor).
